# The electronic structure of Ta5Sb4As5Se8N18, state by state

The nominal charges in Ta5Sb4As5Se8N18 are Ta +5, Sb +5, As +5, Se -2 and N -3. A search with a learned interatomic potential found its low states, of which a few were chosen to stand for the rest. The states were relaxed in DFT (VASP 6.6.1, r²SCAN+rVV10, PAW, a cutoff of 600 eV, no spin-orbit coupling and no U), keeping their symmetry. They were picked by the potential's energies, as the lowest states of the close polymorphs and of some unlike ones, with samples of the orderings, so some low states are left out. The relaxations used a coarser k-mesh than the final energies and bands. A structure is given by its space group, its conventional cell in Å and degrees, and one atom of each site, with its Wyckoff position and fractional coordinates. Wave vectors and meshes refer to the primitive cell that was calculated, which isn't always the one printed. An atom's neighbours are those within 1.2 times the distance of its nearest, with each distance scaled by the two atoms' covalent radii, and any within the sum of those radii.

F1-1, one ordering of polymorph F1, has 40 atoms in the cell that was calculated.
Its relaxation, from the learned potential's structure, with the volume in Å³/atom, the pressure in GPa, the largest force in eV/Å and the energy in meV/atom above the last step's:
21.986 +0.58 0.342 +1.68
22.366 +0.30 0.330 +1.80
21.962 +0.13 0.130 +0.17
21.913 -0.04 0.071 +0.05
21.915 -0.06 0.035 +0.01
21.915 -0.05 0.456 -0.22
21.526 +0.32 0.477 +0.18
21.915 -0.05 0.030 +0.01
21.524 +0.33 0.068 +0.38
21.898 -0.02 0.027 0.00
The relaxation didn't finish. Its last structure:
P1; a 3.563, b 11.622, c 21.603, α 96.2, β 93.7, γ 98.8
Ta 0.156 0.951 0.812
Ta 0.500 0.630 0.825
Ta 0.874 0.440 0.745
Ta 0.343 0.302 0.844
Ta 0.723 0.134 0.751
Sb 0.324 0.010 0.162
Sb 0.225 0.215 0.652
Sb 0.067 0.616 0.021
Sb 0.987 0.405 0.083
As 0.730 0.948 0.005
As 0.315 0.084 0.048
As 0.659 0.656 0.207
As 0.728 0.024 0.903
As 0.084 0.509 0.199
Se 0.343 0.452 0.652
Se 0.915 0.161 0.204
Se 0.476 0.506 0.925
Se 0.125 0.985 0.691
Se 0.102 0.780 0.893
Se 0.844 0.235 0.931
Se 0.561 0.803 0.759
Se 0.658 0.730 0.106
N 0.485 0.007 0.358
N 0.992 0.700 0.614
N 0.559 0.512 0.476
N 0.826 0.302 0.798
N 0.540 0.313 0.334
N 0.314 0.949 0.319
N 0.970 0.604 0.782
N 0.196 0.166 0.473
N 0.397 0.449 0.792
N 0.071 0.228 0.447
N 0.681 0.919 0.493
N 0.191 0.674 0.359
N 0.105 0.704 0.405
N 0.621 0.957 0.539
N 0.602 0.408 0.334
N 0.690 0.451 0.503
N 0.117 0.717 0.570
N 0.245 0.131 0.809
Ta has 5 to 7 Se/N at 1.95–2.78 Å; Sb has 2 to 6 Se at 2.57–4.13 Å (uncounted ones from 3.53, among them N); As has 0 or 1 Se at 2.43 Å; N–N contacts of 1.10 Å; As–As contacts of 2.44–2.48 Å.
By those neighbours, the Ta polyhedra share corners and edges with one another and form sheets; the Sb polyhedra share corners, edges and faces with one another and form isolated groups and chains; no two As share an anion. All the bonds between cations and anions together form isolated groups and sheets.

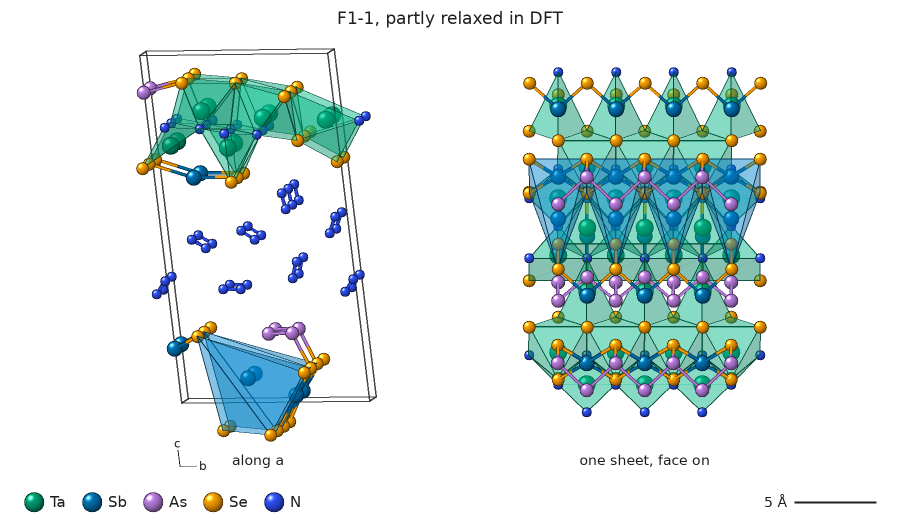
F1-1, partly relaxed in DFT, seen along a (left) and as one sheet, face on (right), with its conventional cell outlined. Polyhedra are drawn round Ta and Sb where four to nine neighbours enclose it.

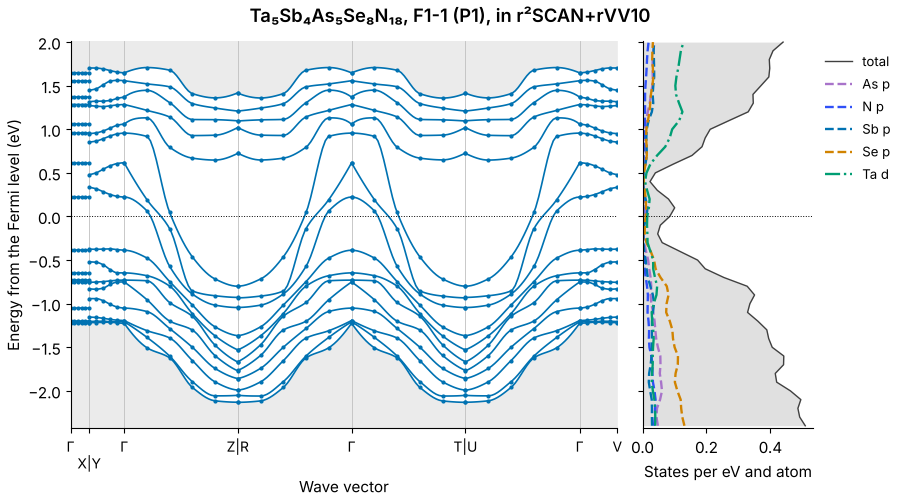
Bands and density of states of F1-1, in its cell of 40 atoms. It is a metal. Dots are calculated levels and lines join them in order of energy; only 16 bands round the Fermi level were kept, and any others lie in the grey areas.

F1-SQS, a special quasirandom structure of polymorph F1, has 40 atoms in the cell that was calculated.
The relaxation didn't finish. Its last structure:
P1; a 3.309, b 12.499, c 23.666, α 98.8, β 93.9, γ 97.6
Ta 0.148 0.902 0.779
Ta 0.456 0.281 0.020
Ta 0.254 0.648 0.261
Ta 0.712 0.075 0.733
Ta 0.639 0.484 0.193
Sb 0.506 0.258 0.140
Sb 0.710 0.170 0.629
Sb 0.153 0.664 0.037
Sb 0.074 0.456 0.086
As 0.877 0.118 0.026
As 0.526 0.633 0.803
As 0.894 0.406 0.766
As 0.345 0.252 0.823
As 0.839 0.138 0.927
Se 0.830 0.377 0.663
Se 0.157 0.443 0.270
Se 0.585 0.606 0.957
Se 0.113 0.940 0.669
Se 0.689 0.904 0.861
Se 0.950 0.342 0.946
Se 0.547 0.749 0.729
Se 0.733 0.685 0.182
N 0.404 0.914 0.295
N 0.909 0.639 0.587
N 0.276 0.445 0.514
N 0.817 0.241 0.777
N 0.657 0.328 0.396
N 0.351 0.824 0.283
N 0.973 0.557 0.773
N 0.024 0.065 0.414
N 0.409 0.398 0.805
N 0.075 0.135 0.449
N 0.466 0.896 0.480
N 0.309 0.662 0.352
N 0.335 0.667 0.399
N 0.521 0.920 0.527
N 0.705 0.417 0.396
N 0.266 0.373 0.536
N 0.924 0.700 0.559
N 0.233 0.069 0.781
Ta has 2 to 6 Se/N at 2.02–2.71 Å; Sb has 1 to 3 Se at 2.53–3.90 Å (uncounted ones from 3.45, among them N); As has 0 to 5 Se/N at 1.85–2.49 Å (uncounted ones from 2.32); N–N contacts of 1.10–1.12 Å; As–As contacts of 2.38 Å.
By those neighbours, the Ta polyhedra share corners and edges with one another and form chains; the Sb polyhedra share corners with one another and form isolated groups and chains; the As polyhedra share corners and edges with one another and form isolated groups and chains. All the bonds between cations and anions together form isolated groups, chains and sheets.
Volume 23.87 Å³/atom. Energy +267.5 meV/atom above DFT's lowest, where the learned potential had +269.5 above its own lowest of these.
On the final k-mesh, 10×3×2, the largest force is 0.213 eV/Å.
It is a metal, with 0.254 states per eV and atom at the Fermi level, whose weight in the atoms' spheres is 44% Ta d, 21% Se p, 12% Sb p, 9% N p and 7% As p.
The relaxation and the bands in r²SCAN+rVV10 took 9634 s on 16 CPU cores (AMD EPYC), not counting earlier runs of it.

F2-1, one ordering of polymorph F2, has 40 atoms in the cell that was calculated.
Its relaxation, from the learned potential's structure, with the volume in Å³/atom, the pressure in GPa, the largest force in eV/Å and the energy in meV/atom above the last step's:
21.907 +0.54 0.207 +0.09
22.278 +0.26 0.198 +0.21
21.941 +0.01 0.174 -0.89
21.817 -0.03 0.101 -1.00
21.879 +0.02 0.049 -1.18
21.978 -0.08 0.070 -1.15
21.910 -0.05 0.018 -1.21
21.910 -0.08 0.173 +0.19
21.548 +0.25 0.172 +0.47
21.843 -0.02 0.113 +0.05
21.813 +0.02 0.029 0.00
Relaxed:
P1; a 3.574, b 11.651, c 21.420, α 96.8, β 93.4, γ 98.8
Ta 0.158 0.953 0.807
Ta 0.501 0.631 0.821
Ta 0.876 0.436 0.743
Ta 0.344 0.301 0.842
Ta 0.728 0.136 0.746
Sb 0.322 0.019 0.169
Sb 0.728 0.945 0.009
Sb 0.066 0.620 0.021
Sb 0.640 0.635 0.209
As 0.236 0.215 0.659
As 0.321 0.099 0.057
As 0.981 0.414 0.071
As 0.727 0.025 0.898
As 0.511 0.419 0.149
Se 0.340 0.433 0.648
Se 0.911 0.165 0.216
Se 0.478 0.511 0.925
Se 0.133 0.989 0.685
Se 0.101 0.782 0.889
Se 0.842 0.234 0.929
Se 0.565 0.804 0.754
Se 0.654 0.734 0.109
N 0.441 0.016 0.359
N 0.009 0.691 0.614
N 0.568 0.512 0.471
N 0.829 0.302 0.797
N 0.544 0.341 0.340
N 0.294 0.941 0.326
N 0.972 0.602 0.778
N 0.206 0.178 0.484
N 0.400 0.449 0.790
N 0.073 0.234 0.455
N 0.688 0.932 0.491
N 0.183 0.660 0.371
N 0.095 0.720 0.408
N 0.614 0.960 0.539
N 0.594 0.420 0.316
N 0.710 0.460 0.502
N 0.136 0.715 0.571
N 0.247 0.133 0.805
Ta has 5 to 7 Se/N at 1.97–2.80 Å; Sb has 1 to 4 Se at 2.55–3.93 Å (uncounted ones from 3.57, among them N); As has 0 to 2 Se at 2.41–2.73 Å; N–N contacts of 1.10 Å; As–As contacts of 2.44 Å.
By those neighbours, the Ta polyhedra share corners and edges with one another and form sheets; the Sb polyhedra share corners and edges with one another and form chains; no two As share an anion. All the bonds between cations and anions together form isolated groups, chains and sheets.

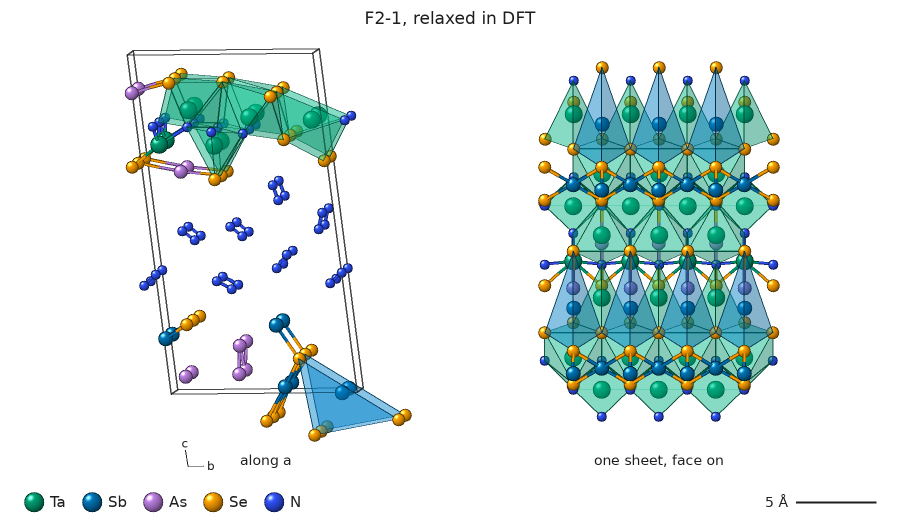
F2-1, relaxed in DFT, seen along a (left) and as one sheet, face on (right), with its conventional cell outlined. Polyhedra are drawn round Ta and Sb where four to nine neighbours enclose it.

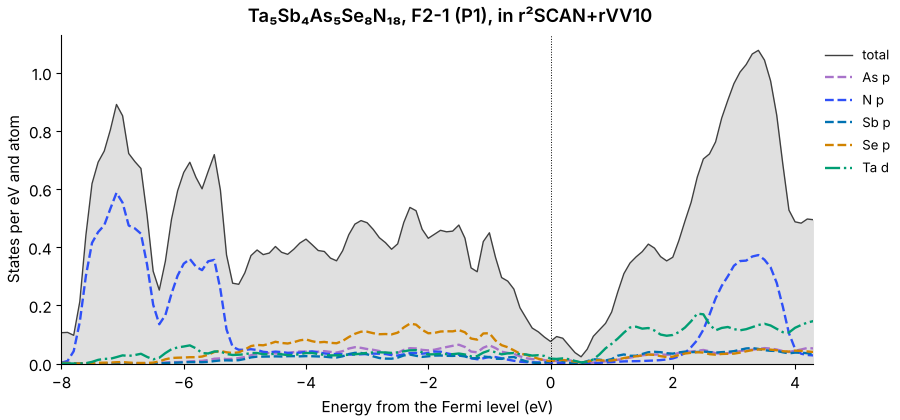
Density of states of F2-1, smeared by 0.1 eV. It is a metal. No bands along a path were calculated for this cell of 40 atoms.

F3-1, one ordering of polymorph F3, has 40 atoms in the cell that was calculated.
Its relaxation, from the learned potential's structure, with the volume in Å³/atom, the pressure in GPa, the largest force in eV/Å and the energy in meV/atom above the last step's:
21.881 +0.54 0.210 +1.30
22.245 +0.28 0.188 +1.43
21.754 +0.30 0.083 +0.28
21.882 -0.05 0.072 +0.11
21.850 -0.05 0.019 +0.05
21.779 +0.04 0.037 +0.02
21.779 +0.01 0.170 +1.43
22.162 -0.32 0.164 +1.67
21.779 +0.01 0.036 +0.01
21.394 +0.41 0.054 +0.50
21.796 -0.03 0.049 0.00
21.851 -0.11 0.039 0.00
The relaxation didn't finish. Its last structure:
P1; a 3.573, b 11.643, c 21.455, α 96.5, β 93.1, γ 98.8
Ta 0.156 0.950 0.809
Ta 0.499 0.628 0.822
Ta 0.877 0.435 0.743
Ta 0.343 0.300 0.843
Ta 0.728 0.134 0.748
Sb 0.303 0.008 0.162
Sb 0.058 0.621 0.019
Sb 0.646 0.676 0.211
Sb 0.509 0.434 0.161
As 0.238 0.213 0.661
As 0.720 0.949 0.003
As 0.302 0.083 0.048
As 0.972 0.420 0.072
As 0.724 0.023 0.900
Se 0.343 0.431 0.649
Se 0.892 0.159 0.203
Se 0.471 0.507 0.924
Se 0.135 0.987 0.687
Se 0.098 0.779 0.890
Se 0.838 0.233 0.930
Se 0.565 0.802 0.755
Se 0.648 0.746 0.102
N 0.468 0.023 0.361
N 0.012 0.690 0.616
N 0.563 0.518 0.472
N 0.827 0.300 0.798
N 0.547 0.316 0.340
N 0.296 0.959 0.325
N 0.971 0.600 0.779
N 0.218 0.178 0.487
N 0.398 0.447 0.791
N 0.082 0.235 0.459
N 0.704 0.927 0.493
N 0.212 0.667 0.365
N 0.118 0.717 0.406
N 0.626 0.958 0.540
N 0.652 0.405 0.329
N 0.709 0.465 0.501
N 0.141 0.714 0.573
N 0.246 0.131 0.807
Ta has 5 to 7 Se/N at 1.96–2.78 Å; Sb has 1 to 4 Se/N at 2.56–3.94 Å (uncounted ones from 3.49); As has 0 to 2 Se at 2.42–2.73 Å; N–N contacts of 1.10 Å; As–As contacts of 2.46–2.48 Å.
By those neighbours, the Ta polyhedra share corners and edges with one another and form sheets; the Sb polyhedra share corners and edges with one another and form chains; no two As share an anion. All the bonds between cations and anions together form isolated groups and sheets.

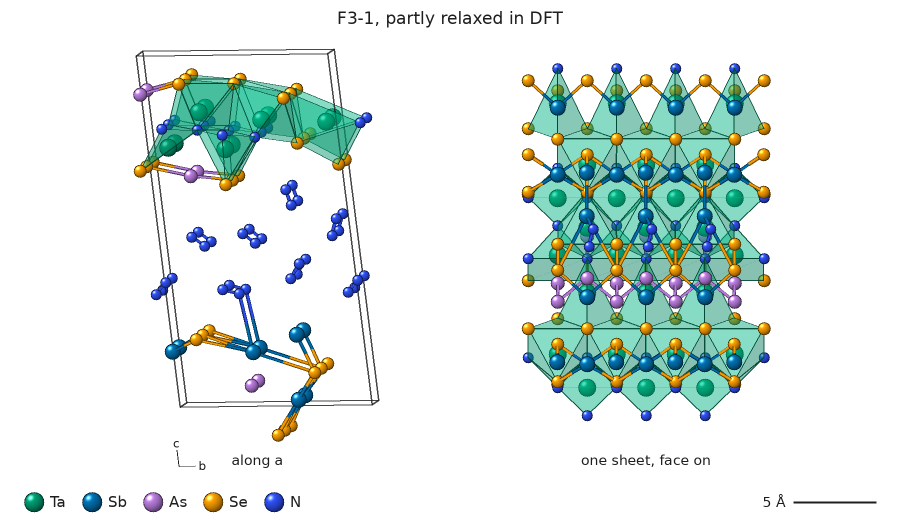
F3-1, partly relaxed in DFT, seen along a (left) and as one sheet, face on (right), with its conventional cell outlined. Polyhedra are drawn round Ta.

Volume 21.85 Å³/atom. Energy +4.9 meV/atom above DFT's lowest, where the learned potential had +6.9 above its own lowest of these.
On the final k-mesh, 9×3×2, the largest force is 0.195 eV/Å.
It is a metal, with 0.093 states per eV and atom at the Fermi level, whose weight in the atoms' spheres is 34% Ta d, 20% Se p, 18% As p, 14% Sb p and 5% N p.
The relaxation and the bands in r²SCAN+rVV10 took 9215 s on 16 CPU cores (AMD EPYC), not counting earlier runs of it.
The density of states per eV and atom, smeared by 0.1 eV, against the energy in eV from the Fermi level. An orbital's share counts only what lies in the atoms' spheres. Energies with no states are left out. Columns: total, N p, As p, Se p, Ta d.
-8.0: 0.11 0.00 0.00 0.00 0.00
-7.8: 0.10 0.01 0.00 0.00 0.00
-7.6: 0.34 0.23 0.00 0.00 0.00
-7.4: 0.72 0.47 0.00 0.00 0.01
-7.2: 0.81 0.53 0.00 0.00 0.02
-7.0: 0.90 0.59 0.00 0.01 0.03
-6.8: 0.70 0.47 0.00 0.00 0.03
-6.6: 0.54 0.36 0.00 0.00 0.03
-6.4: 0.23 0.12 0.00 0.01 0.02
-6.2: 0.43 0.20 0.01 0.02 0.05
-6.0: 0.70 0.37 0.01 0.02 0.06
-5.8: 0.67 0.35 0.01 0.02 0.05
-5.6: 0.68 0.37 0.01 0.03 0.03
-5.4: 0.61 0.26 0.02 0.04 0.04
-5.2: 0.26 0.06 0.01 0.03 0.03
-5.0: 0.35 0.05 0.03 0.05 0.04
-4.8: 0.35 0.04 0.03 0.06 0.03
-4.6: 0.37 0.04 0.03 0.07 0.03
-4.4: 0.41 0.04 0.04 0.07 0.03
-4.2: 0.37 0.04 0.03 0.07 0.03
-4.0: 0.41 0.04 0.04 0.08 0.03
-3.8: 0.41 0.04 0.04 0.08 0.03
-3.6: 0.37 0.04 0.04 0.07 0.03
-3.4: 0.39 0.03 0.05 0.08 0.03
-3.2: 0.43 0.03 0.05 0.09 0.03
-3.0: 0.50 0.03 0.05 0.11 0.04
-2.8: 0.44 0.03 0.04 0.10 0.04
-2.6: 0.42 0.03 0.04 0.11 0.04
-2.4: 0.48 0.03 0.05 0.12 0.04
-2.2: 0.52 0.04 0.05 0.13 0.04
-2.0: 0.47 0.04 0.05 0.12 0.03
-1.8: 0.44 0.04 0.05 0.10 0.03
-1.6: 0.42 0.03 0.05 0.10 0.03
-1.4: 0.44 0.03 0.05 0.11 0.03
-1.2: 0.33 0.02 0.04 0.08 0.02
-1.0: 0.44 0.02 0.06 0.10 0.04
-0.8: 0.35 0.02 0.05 0.07 0.04
-0.6: 0.26 0.01 0.03 0.05 0.04
-0.4: 0.15 0.01 0.02 0.03 0.03
-0.2: 0.10 0.00 0.01 0.02 0.02
0.0: 0.09 0.00 0.01 0.01 0.02
0.2: 0.07 0.00 0.01 0.01 0.02
0.4: 0.05 0.00 0.01 0.01 0.01
0.6: 0.09 0.00 0.00 0.01 0.01
0.8: 0.07 0.00 0.00 0.01 0.02
1.0: 0.17 0.00 0.01 0.01 0.07
1.2: 0.31 0.01 0.02 0.02 0.10
1.4: 0.37 0.01 0.02 0.02 0.13
1.6: 0.35 0.01 0.02 0.03 0.11
1.8: 0.34 0.01 0.02 0.03 0.10
2.0: 0.39 0.02 0.03 0.03 0.11
2.2: 0.49 0.03 0.05 0.04 0.12
2.4: 0.64 0.07 0.05 0.04 0.17
2.6: 0.70 0.14 0.05 0.03 0.14
2.8: 0.83 0.26 0.04 0.03 0.12
3.0: 1.00 0.37 0.05 0.03 0.11
3.2: 1.04 0.37 0.05 0.04 0.12
3.4: 0.99 0.35 0.04 0.04 0.13
3.6: 0.97 0.33 0.05 0.05 0.13
3.8: 0.71 0.22 0.04 0.04 0.11
4.0: 0.50 0.06 0.04 0.04 0.12
4.2: 0.48 0.03 0.05 0.04 0.13

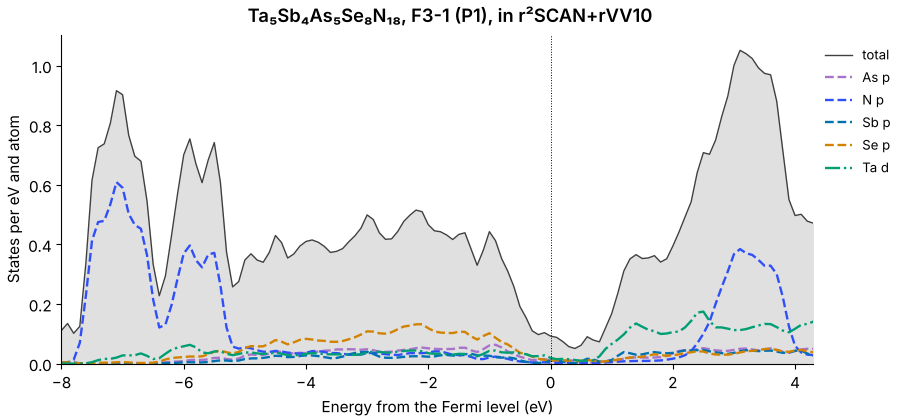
Density of states of F3-1, smeared by 0.1 eV. It is a metal. No bands along a path were calculated for this cell of 40 atoms.

S11, an ordered state, has 40 atoms in the cell that was calculated.
Its relaxation, from the learned potential's structure, with the volume in Å³/atom, the pressure in GPa, the largest force in eV/Å and the energy in meV/atom above the last step's:
22.924 +0.57 0.263 +1.58
23.292 +0.35 0.260 +1.61
22.934 +0.02 0.115 +0.23
22.730 -0.01 0.096 +0.18
22.847 0.00 0.023 +0.02
22.935 -0.04 0.027 +0.01
22.935 -0.05 0.130 -2.08
22.590 +0.16 0.117 -1.96
22.935 -0.04 0.029 +0.01
22.589 +0.20 0.030 +0.18
22.879 -0.02 0.019 0.00
The relaxation didn't finish. Its last structure:
P1; a 3.555, b 12.256, c 22.086, α 105.2, β 93.0, γ 98.2
Ta 0.876 0.208 0.200
Ta 0.166 0.814 0.162
Ta 0.650 0.721 0.257
Ta 0.017 0.513 0.165
Ta 0.499 0.415 0.261
Sb 0.651 0.990 0.852
Sb 0.102 0.561 0.362
Sb 0.552 0.701 0.976
Sb 0.291 0.280 0.858
As 0.238 0.054 0.012
As 0.767 0.144 0.965
As 0.315 0.392 0.770
As 0.348 0.206 0.112
As 0.702 0.144 0.788
Se 0.209 0.781 0.352
Se 0.896 0.526 0.816
Se 0.043 0.620 0.077
Se 0.966 0.307 0.320
Se 0.669 0.872 0.081
Se 0.425 0.383 0.080
Se 0.301 0.054 0.205
Se 0.081 0.795 0.920
N 0.430 0.632 0.696
N 0.690 0.043 0.361
N 0.994 0.982 0.495
N 0.550 0.546 0.215
N 0.923 0.884 0.654
N 0.384 0.719 0.719
N 0.693 0.839 0.209
N 0.998 0.612 0.560
N 0.120 0.690 0.212
N 0.151 0.679 0.542
N 0.266 0.328 0.503
N 0.707 0.265 0.622
N 0.668 0.172 0.602
N 0.411 0.384 0.477
N 0.078 0.967 0.652
N 0.829 0.905 0.504
N 0.602 0.108 0.400
N 0.962 0.377 0.204
Ta has 4 to 7 Se/N at 1.98–2.80 Å; Sb has 2 or 3 Se at 2.59–3.80 Å (uncounted ones from 3.21, among them N); As has 0 to 2 Se at 2.43–2.44 Å; N–N contacts of 1.10 Å; As–As contacts of 2.46–2.47 Å.
By those neighbours, the Ta polyhedra share corners and edges with one another and form sheets; the Sb polyhedra share corners and edges with one another and form isolated groups and chains; the As polyhedra share corners with one another and form isolated groups and chains. All the bonds between cations and anions together form isolated groups, chains and sheets.

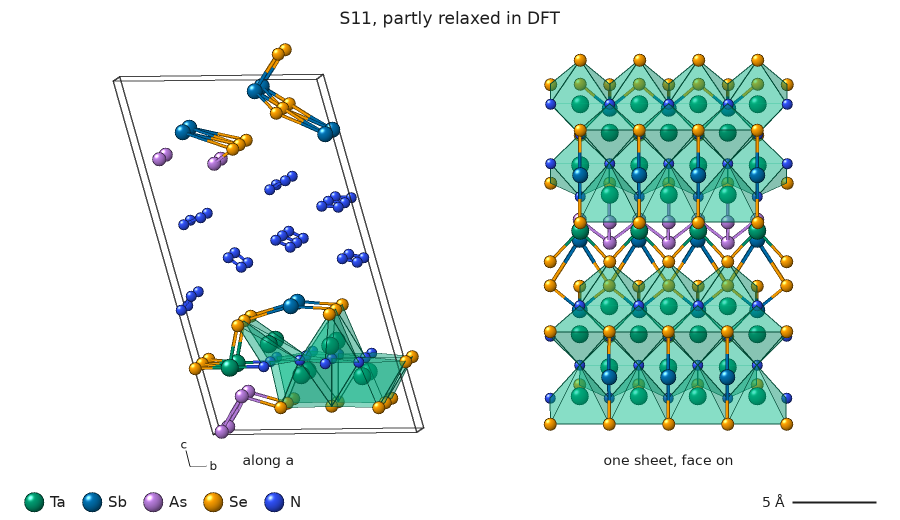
S11, partly relaxed in DFT, seen along a (left) and as one sheet, face on (right), with its conventional cell outlined. Polyhedra are drawn round Ta where four to nine neighbours enclose it.

Volume 22.88 Å³/atom. Energy +8.1 meV/atom above DFT's lowest, where the learned potential had +9.3 above its own lowest of these.
On the final k-mesh, 10×3×2, the largest force is 0.135 eV/Å.
It is a metal, with 0.138 states per eV and atom at the Fermi level, whose weight in the atoms' spheres is 28% Ta d, 28% Se p, 21% As p, 11% Sb p and 4% N p.
The relaxation and the bands in r²SCAN+rVV10 took 8186 s on 16 CPU cores (Intel(R) Xeon(R) Processor), not counting earlier runs of it.
The density of states per eV and atom, smeared by 0.1 eV, against the energy in eV from the Fermi level. An orbital's share counts only what lies in the atoms' spheres. Energies with no states are left out. Columns: total, N s, N p, As p, Se p, Sb p, Ta d.
-7.8: 0.01 0.00 0.00 0.00 0.00 0.00 0.00
-7.6: 0.07 0.00 0.00 0.01 0.00 0.00 0.00
-7.4: 0.12 0.00 0.02 0.00 0.00 0.00 0.00
-7.2: 0.42 0.00 0.20 0.00 0.00 0.00 0.01
-7.0: 0.78 0.00 0.49 0.00 0.00 0.00 0.02
-6.8: 1.03 0.00 0.67 0.00 0.01 0.00 0.03
-6.6: 1.13 0.00 0.77 0.00 0.00 0.00 0.04
-6.4: 0.71 0.00 0.50 0.00 0.00 0.00 0.02
-6.2: 0.23 0.00 0.12 0.00 0.01 0.00 0.02
-6.0: 0.36 0.00 0.14 0.01 0.02 0.00 0.06
-5.8: 0.38 0.01 0.17 0.01 0.01 0.00 0.05
-5.6: 0.63 0.03 0.34 0.01 0.02 0.00 0.05
-5.4: 0.90 0.06 0.55 0.01 0.02 0.00 0.03
-5.2: 0.68 0.04 0.36 0.01 0.03 0.01 0.03
-5.0: 0.34 0.01 0.08 0.02 0.05 0.01 0.03
-4.8: 0.37 0.00 0.06 0.03 0.06 0.01 0.04
-4.6: 0.33 0.00 0.05 0.03 0.05 0.01 0.04
-4.4: 0.29 0.00 0.03 0.04 0.05 0.01 0.03
-4.2: 0.37 0.00 0.03 0.05 0.07 0.02 0.03
-4.0: 0.41 0.00 0.04 0.04 0.08 0.02 0.04
-3.8: 0.47 0.00 0.05 0.05 0.09 0.03 0.04
-3.6: 0.42 0.00 0.04 0.04 0.09 0.02 0.03
-3.4: 0.36 0.00 0.03 0.04 0.08 0.02 0.03
-3.2: 0.42 0.00 0.04 0.05 0.08 0.02 0.04
-3.0: 0.42 0.00 0.03 0.05 0.09 0.02 0.03
-2.8: 0.45 0.00 0.03 0.06 0.10 0.02 0.03
-2.6: 0.41 0.00 0.03 0.04 0.09 0.02 0.03
-2.4: 0.42 0.00 0.03 0.04 0.10 0.03 0.04
-2.2: 0.46 0.00 0.04 0.04 0.11 0.03 0.04
-2.0: 0.48 0.00 0.04 0.05 0.12 0.03 0.04
-1.8: 0.48 0.00 0.04 0.04 0.13 0.03 0.04
-1.6: 0.50 0.00 0.04 0.04 0.14 0.03 0.04
-1.4: 0.52 0.00 0.03 0.06 0.13 0.03 0.03
-1.2: 0.48 0.00 0.02 0.07 0.11 0.04 0.03
-1.0: 0.38 0.00 0.02 0.04 0.10 0.03 0.03
-0.8: 0.31 0.00 0.01 0.04 0.08 0.03 0.02
-0.6: 0.26 0.00 0.01 0.03 0.05 0.03 0.03
-0.4: 0.31 0.00 0.01 0.04 0.06 0.03 0.05
-0.2: 0.29 0.00 0.01 0.03 0.05 0.03 0.05
0.0: 0.13 0.00 0.00 0.02 0.02 0.01 0.02
0.2: 0.01 0.00 0.00 0.00 0.00 0.00 0.00
0.6: 0.05 0.00 0.00 0.00 0.00 0.01 0.02
0.8: 0.07 0.00 0.00 0.00 0.00 0.02 0.02
1.0: 0.04 0.00 0.00 0.00 0.00 0.00 0.02
1.2: 0.23 0.00 0.01 0.01 0.01 0.01 0.11
1.4: 0.29 0.00 0.01 0.01 0.02 0.02 0.12
1.6: 0.31 0.00 0.01 0.01 0.02 0.02 0.12
1.8: 0.41 0.00 0.01 0.03 0.03 0.03 0.13
2.0: 0.43 0.00 0.01 0.04 0.03 0.04 0.11
2.2: 0.49 0.00 0.02 0.05 0.04 0.04 0.13
2.4: 0.39 0.00 0.01 0.04 0.03 0.03 0.12
2.6: 0.46 0.00 0.02 0.03 0.04 0.03 0.15
2.8: 0.60 0.00 0.05 0.04 0.05 0.05 0.16
3.0: 0.63 0.00 0.13 0.04 0.04 0.04 0.11
3.2: 0.83 0.00 0.28 0.04 0.04 0.03 0.09
3.4: 1.06 0.00 0.40 0.05 0.04 0.03 0.09
3.6: 1.07 0.00 0.42 0.05 0.04 0.03 0.10
3.8: 1.02 0.00 0.37 0.06 0.04 0.04 0.11
4.0: 0.88 0.00 0.28 0.06 0.04 0.04 0.11
4.2: 0.65 0.00 0.14 0.05 0.04 0.04 0.13

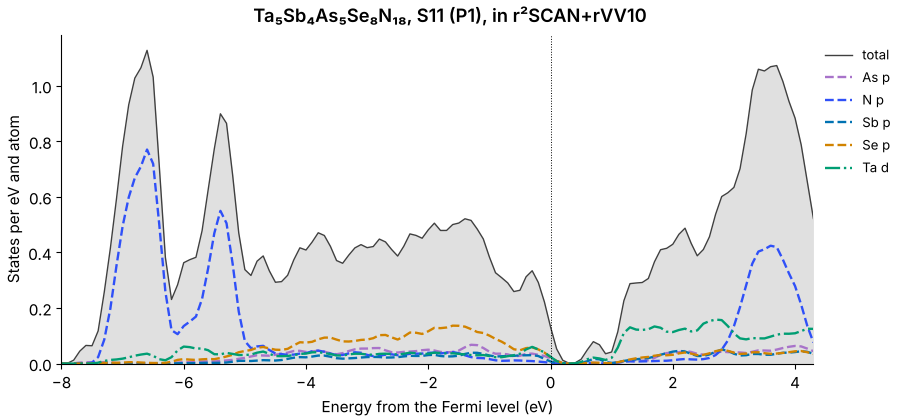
Density of states of S11, smeared by 0.1 eV. It is a metal. No bands along a path were calculated for this cell of 40 atoms.

S12, an ordered state, has 40 atoms in the cell that was calculated.
Its relaxation, from the learned potential's structure, with the volume in Å³/atom, the pressure in GPa, the largest force in eV/Å and the energy in meV/atom above the last step's:
23.106 +0.55 0.314 +3.59
23.493 +0.35 0.306 +3.58
23.347 -0.13 0.181 +2.65
23.047 +0.01 0.094 +2.31
23.125 -0.03 0.041 +2.17
23.052 +0.03 0.015 +2.13
23.052 +0.01 0.100 +0.10
22.689 +0.26 0.096 +0.33
23.086 -0.04 0.072 +0.01
23.164 -0.04 0.036 0.00
Relaxed:
P1; a 3.553, b 12.264, c 22.300, α 104.4, β 93.5, γ 98.2
Ta 0.885 0.206 0.200
Ta 0.175 0.817 0.164
Ta 0.661 0.719 0.257
Ta 0.025 0.514 0.166
Ta 0.510 0.412 0.259
Sb 0.640 0.987 0.859
Sb 0.116 0.553 0.359
Sb 0.553 0.706 0.981
Sb 0.682 0.146 0.784
As 0.238 0.058 0.014
As 0.764 0.148 0.966
As 0.301 0.394 0.778
As 0.274 0.279 0.854
As 0.352 0.207 0.113
Se 0.223 0.775 0.351
Se 0.883 0.524 0.827
Se 0.049 0.624 0.080
Se 0.981 0.302 0.318
Se 0.674 0.876 0.083
Se 0.429 0.385 0.081
Se 0.310 0.053 0.206
Se 0.077 0.798 0.924
N 0.376 0.640 0.709
N 0.686 0.038 0.359
N 0.021 0.988 0.493
N 0.559 0.545 0.215
N 0.853 0.862 0.643
N 0.341 0.730 0.726
N 0.703 0.839 0.211
N 0.055 0.608 0.559
N 0.130 0.690 0.213
N 0.180 0.673 0.537
N 0.279 0.320 0.498
N 0.715 0.263 0.619
N 0.676 0.170 0.604
N 0.431 0.380 0.476
N 0.024 0.946 0.647
N 0.866 0.909 0.500
N 0.595 0.105 0.395
N 0.971 0.377 0.203
Ta has 4 to 7 Se/N at 1.99–2.78 Å; Sb has 0 to 3 Se at 2.60–3.51 Å (uncounted ones from 3.17, among them N); As has 0 to 2 Se at 2.43–2.44 Å; N–N contacts of 1.10 Å; As–As contacts of 2.46–2.47 Å.
By those neighbours, the Ta polyhedra share corners and edges with one another and form sheets; the Sb polyhedra share corners and edges with one another and form isolated groups and chains; the As polyhedra share corners with one another and form isolated groups and chains. All the bonds between cations and anions together form isolated groups, chains and sheets.

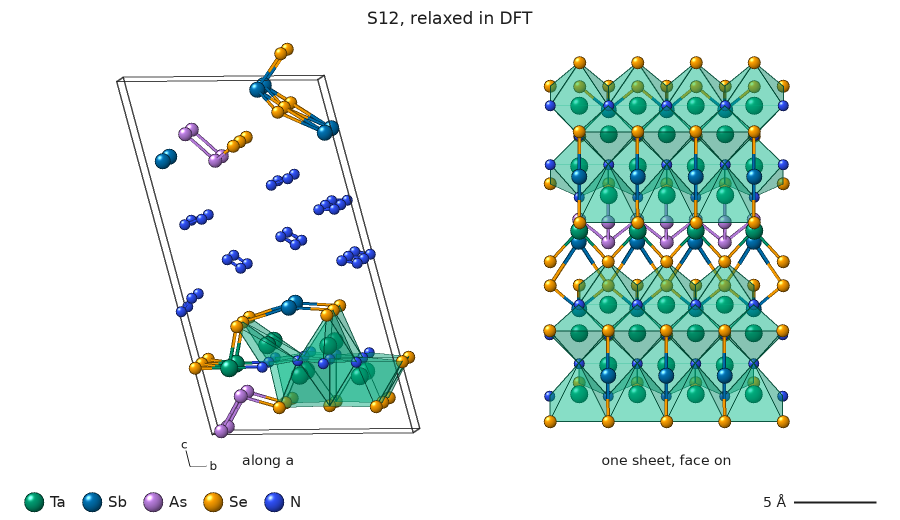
S12, relaxed in DFT, seen along a (left) and as one sheet, face on (right), with its conventional cell outlined. Polyhedra are drawn round Ta where four to nine neighbours enclose it.

Volume 23.16 Å³/atom. Energy +8.6 meV/atom above DFT's lowest, where the learned potential had +9.8 above its own lowest of these.
On the final k-mesh, 10×3×2, the largest force is 0.039 eV/Å.
It is a metal, with 0.118 states per eV and atom at the Fermi level, whose weight in the atoms' spheres is 29% Se p, 29% Ta d, 20% As p, 9% Sb p and 4% N p.
The relaxation and the bands in r²SCAN+rVV10 took 23634 s on 16 CPU cores (AMD EPYC).
The density of states per eV and atom, smeared by 0.1 eV, against the energy in eV from the Fermi level. An orbital's share counts only what lies in the atoms' spheres. Energies with no states are left out. Columns: total, N s, N p, As p, Se p, Sb s, Ta d.
-8.0: 0.01 0.00 0.00 0.00 0.00 0.00 0.00
-7.6: 0.04 0.00 0.01 0.00 0.00 0.01 0.00
-7.4: 0.27 0.00 0.08 0.01 0.00 0.05 0.00
-7.2: 0.52 0.00 0.29 0.00 0.00 0.02 0.01
-7.0: 0.83 0.00 0.53 0.00 0.00 0.01 0.02
-6.8: 1.09 0.00 0.72 0.00 0.00 0.00 0.03
-6.6: 1.07 0.00 0.73 0.00 0.00 0.00 0.04
-6.4: 0.51 0.00 0.35 0.00 0.00 0.00 0.01
-6.2: 0.20 0.00 0.09 0.00 0.01 0.00 0.03
-6.0: 0.38 0.01 0.15 0.00 0.02 0.00 0.06
-5.8: 0.46 0.01 0.22 0.01 0.01 0.00 0.05
-5.6: 0.75 0.04 0.44 0.01 0.02 0.00 0.05
-5.4: 0.83 0.05 0.50 0.01 0.02 0.00 0.03
-5.2: 0.54 0.02 0.26 0.01 0.03 0.00 0.03
-5.0: 0.31 0.00 0.06 0.02 0.05 0.00 0.03
-4.8: 0.37 0.00 0.06 0.03 0.06 0.00 0.04
-4.6: 0.32 0.00 0.05 0.03 0.05 0.00 0.03
-4.4: 0.30 0.00 0.03 0.04 0.05 0.00 0.03
-4.2: 0.37 0.00 0.03 0.05 0.06 0.00 0.03
-4.0: 0.44 0.00 0.04 0.05 0.08 0.00 0.04
-3.8: 0.46 0.00 0.05 0.05 0.09 0.00 0.04
-3.6: 0.42 0.00 0.03 0.05 0.09 0.00 0.03
-3.4: 0.36 0.00 0.03 0.04 0.08 0.00 0.03
-3.2: 0.41 0.00 0.04 0.05 0.08 0.00 0.04
-3.0: 0.38 0.00 0.03 0.05 0.08 0.00 0.03
-2.8: 0.45 0.00 0.03 0.05 0.10 0.00 0.04
-2.6: 0.40 0.00 0.03 0.04 0.09 0.00 0.03
-2.4: 0.42 0.00 0.03 0.04 0.10 0.00 0.04
-2.2: 0.45 0.00 0.04 0.04 0.11 0.00 0.04
-2.0: 0.47 0.00 0.04 0.05 0.11 0.00 0.04
-1.8: 0.51 0.00 0.04 0.05 0.13 0.00 0.04
-1.6: 0.51 0.00 0.04 0.04 0.14 0.01 0.04
-1.4: 0.48 0.00 0.03 0.05 0.12 0.01 0.03
-1.2: 0.50 0.00 0.02 0.06 0.12 0.01 0.03
-1.0: 0.42 0.00 0.02 0.05 0.11 0.01 0.03
-0.8: 0.32 0.00 0.01 0.04 0.08 0.00 0.02
-0.6: 0.28 0.00 0.01 0.03 0.06 0.00 0.03
-0.4: 0.32 0.00 0.01 0.04 0.05 0.00 0.05
-0.2: 0.26 0.00 0.01 0.03 0.05 0.00 0.05
0.0: 0.11 0.00 0.00 0.02 0.02 0.00 0.02
0.2: 0.01 0.00 0.00 0.00 0.00 0.00 0.00
0.4: 0.01 0.00 0.00 0.00 0.00 0.00 0.00
0.6: 0.08 0.00 0.00 0.00 0.00 0.00 0.02
0.8: 0.04 0.00 0.00 0.00 0.00 0.00 0.02
1.0: 0.04 0.00 0.00 0.00 0.00 0.00 0.02
1.2: 0.23 0.00 0.01 0.01 0.01 0.00 0.11
1.4: 0.28 0.00 0.01 0.01 0.02 0.00 0.12
1.6: 0.30 0.00 0.01 0.01 0.02 0.00 0.13
1.8: 0.40 0.00 0.01 0.02 0.03 0.00 0.13
2.0: 0.42 0.00 0.01 0.04 0.03 0.00 0.12
2.2: 0.45 0.00 0.02 0.04 0.04 0.00 0.12
2.4: 0.42 0.00 0.02 0.04 0.03 0.00 0.13
2.6: 0.48 0.00 0.03 0.04 0.04 0.00 0.15
2.8: 0.64 0.00 0.07 0.05 0.05 0.00 0.15
3.0: 0.73 0.00 0.20 0.04 0.04 0.00 0.11
3.2: 0.91 0.00 0.31 0.05 0.04 0.00 0.09
3.4: 1.08 0.00 0.42 0.05 0.04 0.00 0.09
3.6: 1.10 0.00 0.44 0.05 0.04 0.00 0.09
3.8: 0.99 0.00 0.36 0.06 0.04 0.00 0.10
4.0: 0.85 0.00 0.23 0.08 0.05 0.00 0.11
4.2: 0.54 0.00 0.08 0.05 0.04 0.00 0.12

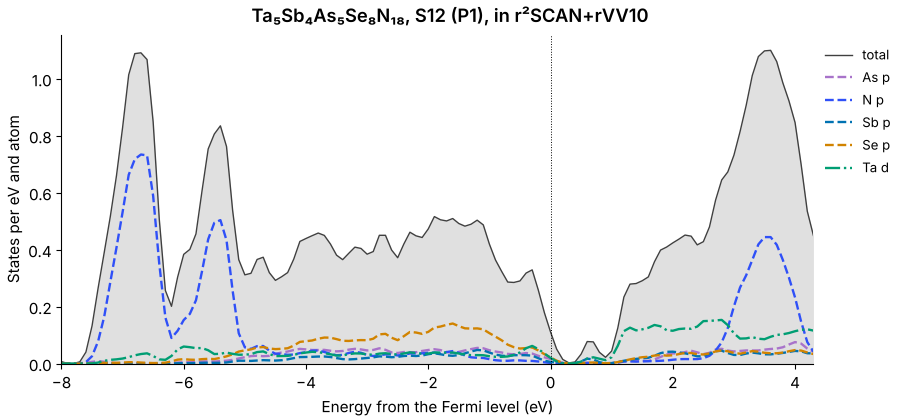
Density of states of S12, smeared by 0.1 eV. It is a metal. No bands along a path were calculated for this cell of 40 atoms.

S2, an ordered state, has 40 atoms in the cell that was calculated.
Its relaxation, from the learned potential's structure, with the volume in Å³/atom, the pressure in GPa, the largest force in eV/Å and the energy in meV/atom above the last step's:
21.930 +0.56 0.247 +1.36
22.307 +0.26 0.242 +1.42
21.877 +0.14 0.068 +0.12
21.915 -0.09 0.058 +0.05
21.803 +0.02 0.034 +0.04
21.803 -0.01 0.173 +0.16
22.192 -0.34 0.165 +0.37
21.898 -0.04 0.062 +0.02
21.900 -0.01 0.023 0.00
Relaxed:
P1; a 3.546, b 11.712, c 21.527, α 96.3, β 93.2, γ 98.7
Ta 0.157 0.948 0.802
Ta 0.503 0.630 0.819
Ta 0.879 0.435 0.743
Ta 0.346 0.300 0.842
Ta 0.730 0.134 0.747
Sb 0.314 0.008 0.173
Sb 0.067 0.621 0.019
Sb 0.641 0.643 0.208
Sb 0.729 0.023 0.905
As 0.239 0.213 0.659
As 0.727 0.945 0.015
As 0.310 0.081 0.058
As 0.984 0.419 0.073
As 0.515 0.428 0.151
Se 0.344 0.431 0.648
Se 0.903 0.159 0.212
Se 0.480 0.512 0.923
Se 0.137 0.990 0.683
Se 0.101 0.779 0.886
Se 0.850 0.247 0.931
Se 0.565 0.800 0.749
Se 0.655 0.736 0.106
N 0.441 0.024 0.362
N 0.007 0.689 0.612
N 0.570 0.513 0.469
N 0.830 0.300 0.796
N 0.542 0.337 0.337
N 0.276 0.950 0.331
N 0.973 0.601 0.776
N 0.204 0.182 0.485
N 0.402 0.448 0.791
N 0.077 0.239 0.455
N 0.693 0.933 0.491
N 0.185 0.665 0.369
N 0.102 0.721 0.408
N 0.620 0.963 0.538
N 0.593 0.420 0.317
N 0.713 0.463 0.501
N 0.131 0.717 0.569
N 0.249 0.130 0.806
Ta has 5 to 7 Se/N at 1.97–2.84 Å; Sb has 1 to 4 Se at 2.55–2.89 Å; As has 0 or 2 Se at 2.57–2.69 Å; N–N contacts of 1.10 Å; As–As contacts of 2.43–2.47 Å.
By those neighbours, the Ta polyhedra share corners and edges with one another and form sheets; the Sb polyhedra share corners and edges with one another and form isolated groups and chains; no two As share an anion. All the bonds between cations and anions together form isolated groups, chains and sheets.

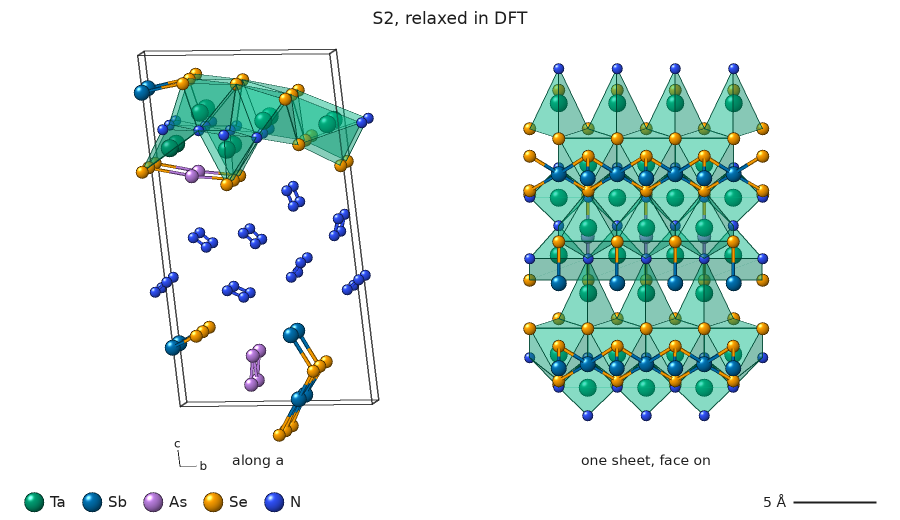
S2, relaxed in DFT, seen along a (left) and as one sheet, face on (right), with its conventional cell outlined. Polyhedra are drawn round Ta.

Volume 21.90 Å³/atom. Energy +3.3 meV/atom above DFT's lowest, where the learned potential had +4.7 above its own lowest of these.
On the final k-mesh, 10×3×2, the largest force is 0.022 eV/Å.
It is a metal, with 0.057 states per eV and atom at the Fermi level, whose weight in the atoms' spheres is 44% Ta d, 18% As p, 16% Se p, 8% Sb p and 7% N p.
The relaxation and the bands in r²SCAN+rVV10 took 20874 s on 16 CPU cores (AMD EPYC).
The density of states per eV and atom, smeared by 0.1 eV, against the energy in eV from the Fermi level. An orbital's share counts only what lies in the atoms' spheres. Energies with no states are left out. Columns: total, N p, As p, Se p, Ta d.
-7.8: 0.11 0.08 0.00 0.00 0.00
-7.6: 0.57 0.39 0.00 0.00 0.00
-7.4: 0.72 0.47 0.00 0.00 0.01
-7.2: 0.87 0.57 0.00 0.00 0.02
-7.0: 0.77 0.51 0.00 0.00 0.03
-6.8: 0.69 0.46 0.00 0.00 0.04
-6.6: 0.38 0.25 0.00 0.00 0.02
-6.4: 0.27 0.13 0.00 0.01 0.03
-6.2: 0.56 0.28 0.00 0.02 0.06
-6.0: 0.68 0.36 0.00 0.02 0.06
-5.8: 0.63 0.34 0.01 0.02 0.04
-5.6: 0.72 0.38 0.01 0.03 0.03
-5.4: 0.44 0.15 0.01 0.04 0.04
-5.2: 0.28 0.05 0.01 0.04 0.03
-5.0: 0.36 0.05 0.03 0.06 0.04
-4.8: 0.38 0.04 0.04 0.06 0.04
-4.6: 0.39 0.04 0.04 0.07 0.03
-4.4: 0.41 0.04 0.04 0.08 0.03
-4.2: 0.38 0.03 0.04 0.07 0.03
-4.0: 0.43 0.04 0.04 0.08 0.04
-3.8: 0.41 0.04 0.05 0.08 0.03
-3.6: 0.38 0.03 0.04 0.07 0.03
-3.4: 0.39 0.03 0.05 0.08 0.03
-3.2: 0.46 0.03 0.05 0.10 0.04
-3.0: 0.43 0.03 0.04 0.10 0.03
-2.8: 0.42 0.03 0.04 0.10 0.03
-2.6: 0.46 0.03 0.05 0.12 0.04
-2.4: 0.49 0.04 0.05 0.13 0.04
-2.2: 0.54 0.04 0.05 0.14 0.04
-2.0: 0.50 0.04 0.06 0.12 0.04
-1.8: 0.37 0.03 0.04 0.10 0.03
-1.6: 0.43 0.03 0.06 0.11 0.03
-1.4: 0.39 0.02 0.05 0.10 0.03
-1.2: 0.33 0.02 0.04 0.09 0.03
-1.0: 0.43 0.02 0.06 0.10 0.05
-0.8: 0.33 0.02 0.04 0.07 0.05
-0.6: 0.19 0.01 0.02 0.04 0.04
-0.4: 0.13 0.00 0.01 0.03 0.03
-0.2: 0.04 0.00 0.00 0.01 0.01
0.0: 0.07 0.00 0.01 0.01 0.02
0.2: 0.04 0.00 0.00 0.00 0.01
0.4: 0.09 0.00 0.00 0.01 0.02
0.6: 0.12 0.00 0.00 0.01 0.02
0.8: 0.07 0.00 0.00 0.01 0.03
1.0: 0.20 0.01 0.01 0.01 0.08
1.2: 0.36 0.01 0.02 0.02 0.12
1.4: 0.43 0.01 0.03 0.03 0.14
1.6: 0.38 0.01 0.03 0.03 0.11
1.8: 0.40 0.01 0.04 0.03 0.11
2.0: 0.41 0.02 0.05 0.03 0.10
2.2: 0.52 0.05 0.04 0.03 0.14
2.4: 0.65 0.09 0.05 0.04 0.17
2.6: 0.72 0.18 0.04 0.03 0.12
2.8: 0.95 0.31 0.05 0.04 0.13
3.0: 0.94 0.33 0.05 0.04 0.11
3.2: 1.04 0.36 0.05 0.04 0.12
3.4: 1.07 0.38 0.05 0.05 0.13
3.6: 0.86 0.29 0.05 0.04 0.11
3.8: 0.60 0.14 0.04 0.04 0.11
4.0: 0.50 0.04 0.05 0.05 0.12
4.2: 0.43 0.03 0.04 0.04 0.12

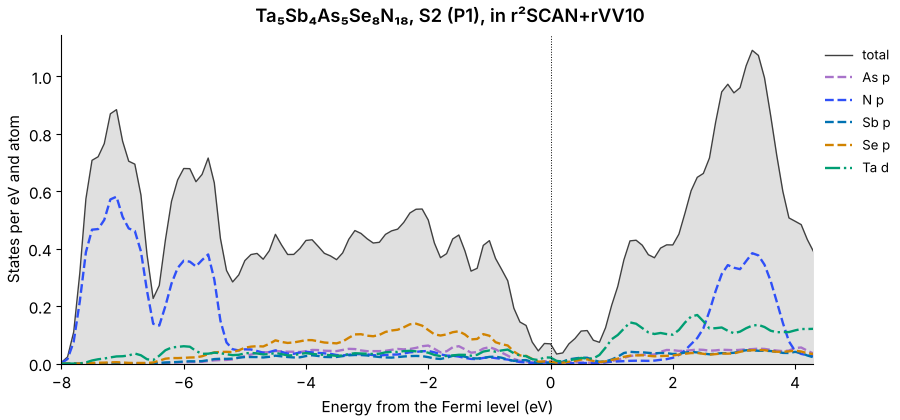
Density of states of S2, smeared by 0.1 eV. It is a metal. No bands along a path were calculated for this cell of 40 atoms.

S3, an ordered state, has 40 atoms in the cell that was calculated.
Its relaxation, from the learned potential's structure, with the volume in Å³/atom, the pressure in GPa, the largest force in eV/Å and the energy in meV/atom above the last step's:
21.899 +0.56 0.205 +1.39
22.267 +0.28 0.190 +1.50
21.823 +0.23 0.072 +0.27
21.874 -0.16 0.115 +0.18
21.717 +0.05 0.050 +0.12
21.829 +0.03 0.126 +0.11
21.851 -0.03 0.044 +0.05
21.809 -0.02 0.040 +0.06
21.809 -0.05 0.217 +1.36
21.428 +0.33 0.220 +1.81
21.833 -0.02 0.151 +1.21
21.833 -0.02 0.390 +0.45
21.440 +0.40 0.384 +0.81
21.801 -0.01 0.371 +0.39
21.792 -0.13 0.077 +0.01
21.720 +0.06 0.064 +0.02
21.752 +0.08 0.022 -0.01
22.075 -0.31 0.292 +0.43
21.864 -0.09 0.031 0.00
The relaxation didn't finish. Its last structure:
P1; a 3.576, b 11.627, c 21.493, α 82.4, β 86.8, γ 81.2
Ta 0.793 0.050 0.808
Ta 0.128 0.372 0.821
Ta 0.557 0.567 0.743
Ta 0.957 0.700 0.843
Ta 0.406 0.866 0.747
Sb 0.704 0.988 0.161
Sb 0.561 0.379 0.019
Sb 0.024 0.328 0.210
Sb 0.436 0.592 0.083
As 0.975 0.788 0.660
As 0.226 0.053 0.002
As 0.778 0.918 0.046
As 0.298 0.978 0.899
As 0.925 0.553 0.171
Se 0.088 0.570 0.648
Se 0.267 0.835 0.201
Se 0.035 0.493 0.924
Se 0.852 0.014 0.687
Se 0.680 0.221 0.889
Se 0.394 0.767 0.929
Se 0.236 0.199 0.754
Se 0.094 0.254 0.102
N 0.563 0.979 0.360
N 0.672 0.311 0.614
N 0.966 0.480 0.473
N 0.472 0.701 0.798
N 0.761 0.687 0.339
N 0.673 0.042 0.324
N 0.628 0.401 0.778
N 0.959 0.821 0.486
N 0.048 0.554 0.790
N 0.154 0.765 0.458
N 0.220 0.072 0.493
N 0.450 0.331 0.365
N 0.603 0.283 0.406
N 0.336 0.040 0.539
N 0.737 0.596 0.333
N 0.761 0.535 0.500
N 0.566 0.286 0.572
N 0.884 0.870 0.807
Ta has 5 to 7 Se/N at 1.96–2.78 Å; Sb has 1 to 6 Se at 2.57–4.25 Å (uncounted ones from 3.51, among them N); As has 0 to 2 Se at 2.43–2.73 Å; N–N contacts of 1.10 Å; As–As contacts of 2.46–2.48 Å.
By those neighbours, the Ta polyhedra share corners and edges with one another and form sheets; the Sb polyhedra share corners, edges and faces with one another and form chains; no two As share an anion. All the bonds between cations and anions together form isolated groups and sheets.

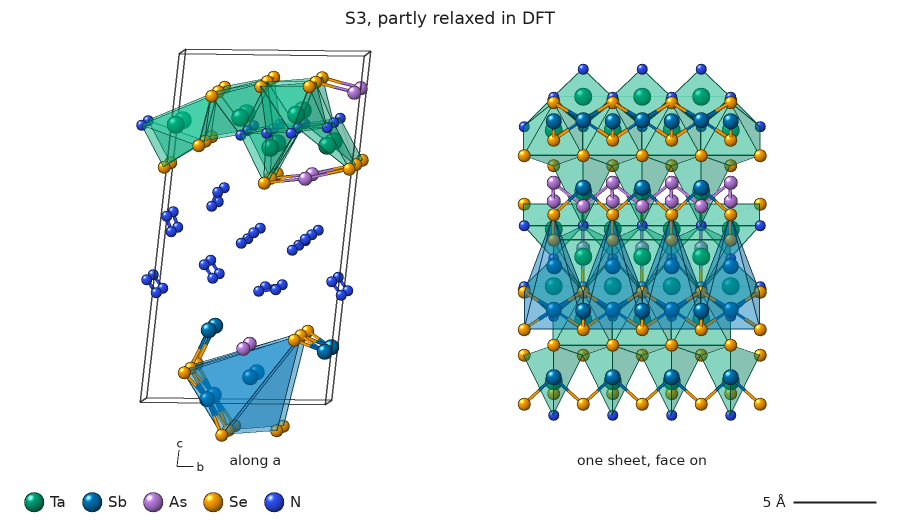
S3, partly relaxed in DFT, seen along a (left) and as one sheet, face on (right), with its conventional cell outlined. Polyhedra are drawn round Ta and Sb where four to nine neighbours enclose it.

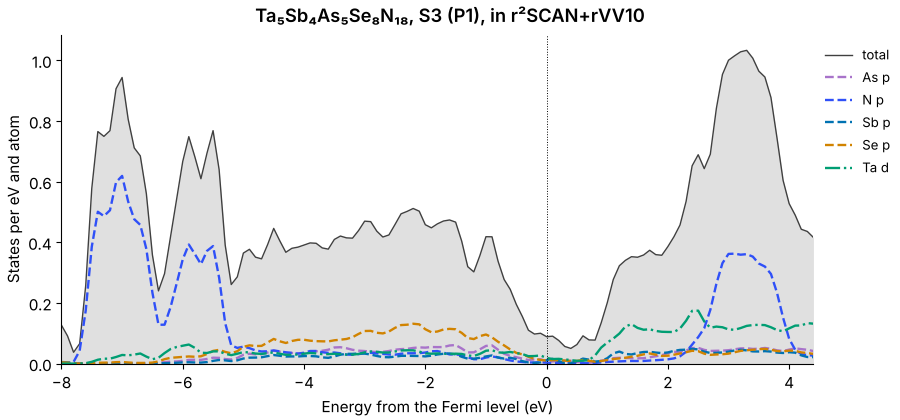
Density of states of S3, smeared by 0.1 eV. It is a metal. No bands along a path were calculated for this cell of 40 atoms.

S32, an ordered state, has 40 atoms in the cell that was calculated.
Relaxed:
P1; a 3.665, b 12.835, c 20.545, α 102.3, β 91.9, γ 98.1
Ta 0.452 0.577 0.812
Ta 0.833 0.372 0.718
Ta 0.875 0.406 0.850
Ta 0.755 0.163 0.848
Ta 0.238 0.173 0.733
Sb 0.079 0.846 0.794
Sb 0.138 0.854 0.052
Sb 0.091 0.690 0.213
Sb 0.220 0.044 0.996
As 0.545 0.631 0.121
As 0.257 0.256 0.625
As 0.677 0.992 0.904
As 0.933 0.386 0.168
As 0.443 0.434 0.099
Se 0.355 0.445 0.642
Se 0.699 0.946 0.134
Se 0.452 0.534 0.928
Se 0.661 0.035 0.675
Se 0.039 0.729 0.881
Se 0.844 0.305 0.946
Se 0.502 0.713 0.726
Se 0.018 0.525 0.265
N 0.749 0.957 0.312
N 0.060 0.803 0.569
N 0.343 0.545 0.465
N 0.785 0.252 0.774
N 0.472 0.243 0.289
N 0.963 0.002 0.350
N 0.920 0.526 0.778
N 0.807 0.300 0.477
N 0.362 0.401 0.795
N 0.901 0.249 0.433
N 0.519 0.045 0.496
N 0.132 0.782 0.392
N 0.924 0.730 0.412
N 0.639 0.971 0.491
N 0.322 0.166 0.260
N 0.445 0.485 0.426
N 0.960 0.723 0.578
N 0.227 0.118 0.818
Ta has 4 to 7 Se/N at 1.98–2.81 Å (uncounted ones from 2.90); Sb has 1 to 5 Se at 2.55–4.18 Å (uncounted ones from 3.39, among them N); As has 0 or 1 Se at 2.35 Å; N–N contacts of 1.10 Å; As–As contacts of 2.45–2.48 Å.
By those neighbours, the Ta polyhedra share corners, edges and faces with one another and form chains; the Sb polyhedra share corners and edges with one another and form isolated groups and chains; no two As share an anion. All the bonds between cations and anions together form isolated groups and sheets.
Volume 23.33 Å³/atom. Energy +11.9 meV/atom above DFT's lowest, where the learned potential had +14.3 above its own lowest of these.
On the final k-mesh, 6×2×1, the largest force is 0.035 eV/Å.
The gap is 0.48 eV, and the smallest direct one 0.65 eV.
The valence top lies at k = (0.000, 0.500, 0.000) in the calculated cell's axes, and is 73% Se p and 23% As p. Its inverse masses along x, y and z are 3.99, 0.00 and 0.00 per electron mass.
The conduction bottom lies at k = (0.500, 0.500, 0.000) in the calculated cell's axes, and is 44% Ta d, 15% Se p, 12% As p, 11% Sb p and 6% N p. Its inverse masses along x, y and z are -0.21, 0.20 and 0.00 per electron mass.
The relaxation and the bands in r²SCAN+rVV10 took 24678 s on 16 CPU cores (AMD EPYC).
In our DFT code, on that code's own k-mesh, r²SCAN without rVV10 gives a gap of 0.49 eV and the hybrid with 16.1% exact exchange 1.25 eV. That share is 1/ε∞, with ε∞ = 6.22 from r²SCAN's linear response for this state. Adding the shift gives 1.25 eV.

S41, an ordered state, has 40 atoms in the cell that was calculated.
Relaxed:
P1; a 3.682, b 13.017, c 19.704, α 83.1, β 86.6, γ 82.2
Ta 0.195 0.418 0.822
Ta 0.632 0.606 0.728
Ta 0.599 0.591 0.862
Ta 0.482 0.831 0.862
Ta 0.033 0.804 0.745
Sb 0.833 0.151 0.800
Sb 0.909 0.857 0.064
Sb 0.539 0.429 0.134
Sb 0.902 0.650 0.241
As 0.974 0.575 0.122
As 0.117 0.706 0.632
As 0.373 0.019 0.910
As 0.434 0.536 0.309
As 0.836 0.046 0.990
Se 0.196 0.522 0.649
Se 0.356 0.920 0.142
Se 0.129 0.478 0.942
Se 0.488 0.928 0.686
Se 0.741 0.279 0.891
Se 0.511 0.706 0.962
Se 0.297 0.272 0.732
Se 0.523 0.376 0.262
N 0.915 0.154 0.198
N 0.921 0.146 0.609
N 0.436 0.358 0.516
N 0.554 0.731 0.787
N 0.210 0.855 0.363
N 0.790 0.102 0.239
N 0.117 0.589 0.807
N 0.717 0.615 0.491
N 0.683 0.463 0.788
N 0.773 0.656 0.440
N 0.591 0.894 0.506
N 0.961 0.208 0.397
N 0.145 0.143 0.379
N 0.692 0.967 0.485
N 0.356 0.902 0.323
N 0.257 0.391 0.474
N 0.059 0.143 0.558
N 0.972 0.870 0.833
Ta has 4 to 7 Se/N at 1.97–2.81 Å (uncounted ones from 2.89); Sb has 1 to 4 Se at 2.55–4.30 Å (uncounted ones from 3.47, among them N); As has 0 or 1 Se at 2.35 Å; N–N contacts of 1.10 Å; As–As contacts of 2.48 Å.
By those neighbours, the Ta polyhedra share corners, edges and faces with one another and form chains; the Sb polyhedra share corners and edges with one another and form chains; no two As share an anion. All the bonds between cations and anions together form isolated groups and chains.
Volume 23.20 Å³/atom. Energy +12.9 meV/atom above DFT's lowest, where the learned potential had +15.7 above its own lowest of these.
On the final k-mesh, 6×2×2, the largest force is 0.076 eV/Å.
The gap is 0.13 eV, and the smallest direct one 0.25 eV.
The valence top lies at k = (0.000, 0.500, 0.000) in the calculated cell's axes, and is 63% Se p, 18% Sb p and 14% As p. Its inverse masses along x, y and z are 5.25, 0.00 and 0.00 per electron mass.
The conduction bottom lies at k = (0.500, 0.500, 0.000) in the calculated cell's axes, and is 55% Ta d, 15% As p, 13% Se p and 6% N p. Its inverse masses along x, y and z are 0.37, 0.13 and 0.00 per electron mass.
The relaxation and the bands in r²SCAN+rVV10 took 8093 s on 16 CPU cores (AMD EPYC), not counting earlier runs of it.
In our DFT code, on that code's own k-mesh, r²SCAN without rVV10 gives a gap of 0.12 eV and the hybrid with 16.1% exact exchange 0.88 eV. That share is 1/ε∞, with ε∞ = 6.22 from r²SCAN's linear response for S32, since this one's own ε∞ wasn't calculated. Adding the shift gives 0.88 eV.


S6, an ordered state, has 40 atoms in the cell that was calculated.
Its relaxation, from the learned potential's structure, with the volume in Å³/atom, the pressure in GPa, the largest force in eV/Å and the energy in meV/atom above the last step's:
21.939 +0.57 0.346 +1.61
22.343 +0.28 0.332 +1.80
21.893 +0.07 0.154 +0.23
21.885 -0.06 0.080 +0.15
21.935 -0.07 0.066 +0.08
21.900 +0.03 0.070 +0.06
21.944 -0.09 0.039 +0.05
21.944 -0.09 0.466 +0.75
21.548 +0.28 0.488 +0.95
21.895 -0.04 0.327 +0.09
21.863 -0.01 0.077 -0.18
21.863 -0.02 0.426 +1.11
21.473 +0.35 0.443 +1.51
21.794 +0.10 0.488 +0.48
21.846 +0.05 0.070 +0.03
21.980 -0.14 0.133 +0.23
21.997 +0.15 0.097 +0.11
22.360 -0.29 0.166 +0.84
22.098 -0.16 0.070 +0.19
22.024 -0.14 0.053 +0.09
21.934 -0.09 0.056 +0.03
21.898 -0.06 0.023 0.00
The relaxation didn't finish. Its last structure:
P1; a 3.574, b 11.614, c 21.550, α 96.1, β 93.7, γ 98.8
Ta 0.138 0.954 0.812
Ta 0.483 0.633 0.827
Ta 0.857 0.444 0.746
Ta 0.327 0.306 0.844
Ta 0.706 0.137 0.751
Sb 0.298 0.999 0.159
Sb 0.208 0.219 0.652
Sb 0.969 0.407 0.076
Sb 0.644 0.662 0.203
As 0.712 0.948 0.003
As 0.296 0.082 0.048
As 0.044 0.605 0.017
As 0.058 0.497 0.194
As 0.711 0.026 0.902
Se 0.327 0.456 0.653
Se 0.889 0.146 0.204
Se 0.460 0.509 0.927
Se 0.107 0.988 0.691
Se 0.085 0.783 0.894
Se 0.827 0.238 0.931
Se 0.544 0.806 0.759
Se 0.629 0.720 0.089
N 0.469 0.007 0.355
N 0.975 0.704 0.613
N 0.550 0.508 0.477
N 0.808 0.305 0.799
N 0.519 0.312 0.331
N 0.294 0.943 0.319
N 0.953 0.607 0.784
N 0.176 0.165 0.471
N 0.380 0.453 0.792
N 0.051 0.227 0.444
N 0.669 0.918 0.492
N 0.186 0.668 0.358
N 0.093 0.698 0.404
N 0.600 0.958 0.537
N 0.585 0.408 0.331
N 0.681 0.447 0.504
N 0.099 0.717 0.569
N 0.227 0.135 0.809
Ta has 5 to 7 Se/N at 1.95–2.80 Å; Sb has 1 to 5 Se at 2.57–3.99 Å (uncounted ones from 3.58, among them N); As has 0 to 4 Se at 2.43–2.77 Å; N–N contacts of 1.10 Å; As–As contacts of 2.45–2.48 Å.
By those neighbours, the Ta polyhedra share corners and edges with one another and form sheets; the Sb polyhedra share corners and edges with one another and form isolated groups and chains; the As polyhedra share edges with one another and form isolated groups and chains. All the bonds between cations and anions together form isolated groups, chains and sheets.

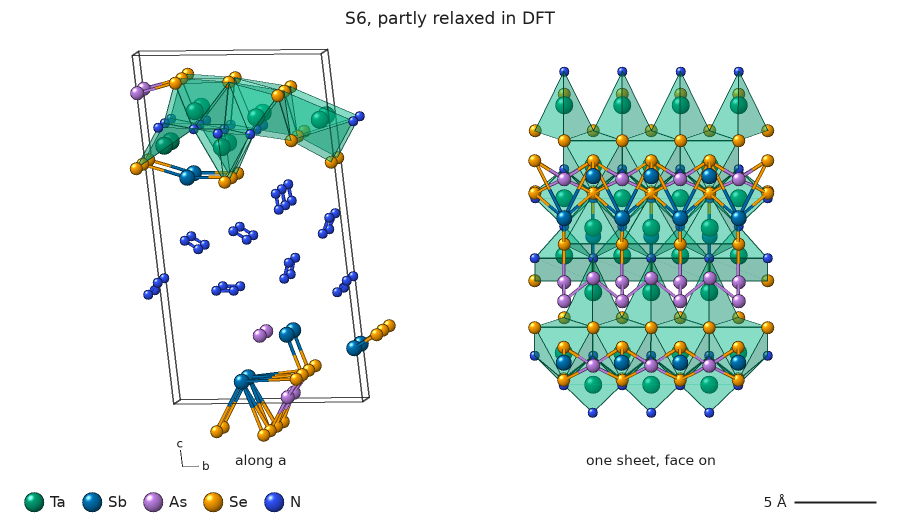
S6, partly relaxed in DFT, seen along a (left) and as one sheet, face on (right), with its conventional cell outlined. Polyhedra are drawn round Ta.

Volume 21.90 Å³/atom. Energy +7.0 meV/atom above DFT's lowest, where the learned potential had +7.2 above its own lowest of these.
On the final k-mesh, 9×3×2, the largest force is 0.441 eV/Å.
It is a metal, with 0.093 states per eV and atom at the Fermi level, whose weight in the atoms' spheres is 33% Ta d, 23% Sb p, 18% Se p, 12% As p and 4% N p.
The relaxation and the bands in r²SCAN+rVV10 took 12372 s on 16 CPU cores (AMD EPYC), not counting earlier runs of it.
The density of states per eV and atom, smeared by 0.1 eV, against the energy in eV from the Fermi level. An orbital's share counts only what lies in the atoms' spheres. Energies with no states are left out. Columns: total, N p, As p, Se p, Sb s, Ta d.
-8.0: 0.19 0.00 0.01 0.01 0.06 0.00
-7.8: 0.08 0.04 0.00 0.00 0.01 0.00
-7.6: 0.58 0.38 0.00 0.00 0.00 0.01
-7.4: 0.85 0.55 0.00 0.00 0.00 0.02
-7.2: 1.02 0.67 0.00 0.01 0.00 0.03
-7.0: 0.87 0.59 0.00 0.00 0.00 0.03
-6.8: 0.59 0.40 0.00 0.00 0.00 0.03
-6.6: 0.20 0.12 0.00 0.00 0.00 0.01
-6.4: 0.31 0.13 0.01 0.02 0.00 0.04
-6.2: 0.52 0.25 0.01 0.02 0.00 0.06
-6.0: 0.82 0.45 0.01 0.02 0.00 0.06
-5.8: 0.80 0.47 0.01 0.02 0.00 0.03
-5.6: 0.63 0.27 0.03 0.04 0.00 0.04
-5.4: 0.26 0.07 0.02 0.03 0.00 0.03
-5.2: 0.25 0.05 0.02 0.03 0.00 0.03
-5.0: 0.34 0.05 0.03 0.06 0.00 0.04
-4.8: 0.35 0.04 0.03 0.06 0.00 0.03
-4.6: 0.35 0.04 0.04 0.06 0.00 0.03
-4.4: 0.41 0.04 0.04 0.08 0.00 0.03
-4.2: 0.41 0.03 0.04 0.08 0.00 0.03
-4.0: 0.39 0.04 0.03 0.07 0.00 0.03
-3.8: 0.38 0.04 0.04 0.08 0.00 0.03
-3.6: 0.41 0.04 0.05 0.08 0.00 0.03
-3.4: 0.38 0.03 0.05 0.07 0.00 0.03
-3.2: 0.41 0.03 0.04 0.09 0.00 0.03
-3.0: 0.48 0.03 0.04 0.11 0.00 0.04
-2.8: 0.45 0.03 0.04 0.11 0.00 0.04
-2.6: 0.49 0.03 0.05 0.12 0.00 0.04
-2.4: 0.51 0.03 0.04 0.13 0.00 0.04
-2.2: 0.48 0.04 0.04 0.12 0.00 0.04
-2.0: 0.46 0.04 0.05 0.11 0.00 0.03
-1.8: 0.41 0.03 0.05 0.10 0.00 0.03
-1.6: 0.43 0.03 0.05 0.11 0.00 0.03
-1.4: 0.47 0.02 0.05 0.11 0.01 0.04
-1.2: 0.40 0.02 0.05 0.09 0.01 0.03
-1.0: 0.30 0.01 0.03 0.07 0.00 0.03
-0.8: 0.34 0.02 0.03 0.08 0.00 0.05
-0.6: 0.21 0.01 0.02 0.05 0.00 0.04
-0.4: 0.11 0.00 0.01 0.02 0.00 0.02
-0.2: 0.08 0.00 0.01 0.01 0.00 0.02
0.0: 0.11 0.00 0.01 0.01 0.00 0.02
0.2: 0.07 0.00 0.01 0.01 0.00 0.02
0.4: 0.02 0.00 0.00 0.00 0.00 0.01
0.6: 0.04 0.00 0.00 0.00 0.00 0.02
0.8: 0.20 0.01 0.01 0.01 0.00 0.07
1.0: 0.27 0.01 0.02 0.02 0.00 0.09
1.2: 0.31 0.01 0.02 0.02 0.00 0.12
1.4: 0.29 0.01 0.02 0.02 0.00 0.10
1.6: 0.39 0.01 0.03 0.03 0.00 0.10
1.8: 0.42 0.02 0.04 0.03 0.00 0.12
2.0: 0.43 0.02 0.04 0.03 0.00 0.12
2.2: 0.53 0.04 0.05 0.04 0.00 0.15
2.4: 0.61 0.09 0.05 0.03 0.01 0.14
2.6: 0.77 0.20 0.04 0.03 0.00 0.13
2.8: 0.94 0.32 0.05 0.03 0.00 0.11
3.0: 1.06 0.39 0.05 0.04 0.00 0.12
3.2: 1.00 0.35 0.06 0.04 0.00 0.11
3.4: 1.01 0.37 0.05 0.04 0.00 0.12
3.6: 0.86 0.27 0.05 0.05 0.00 0.13
3.8: 0.57 0.11 0.04 0.04 0.00 0.12
4.0: 0.47 0.04 0.04 0.04 0.00 0.13
4.2: 0.44 0.03 0.05 0.03 0.00 0.13

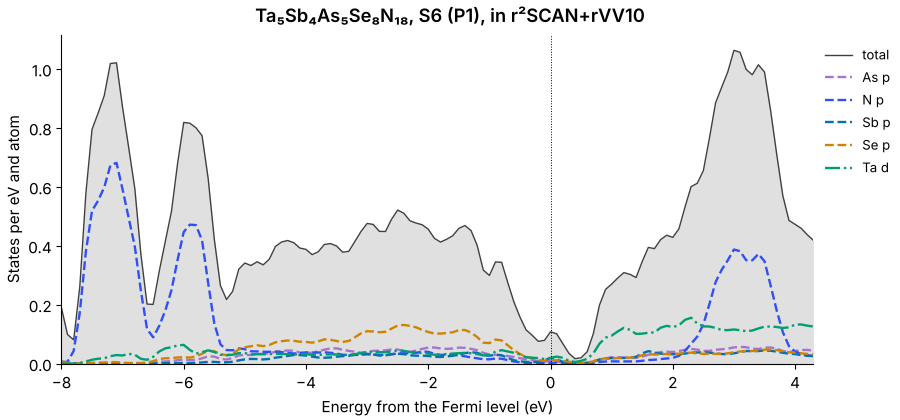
Density of states of S6, smeared by 0.1 eV. It is a metal. No bands along a path were calculated for this cell of 40 atoms.

S7, an ordered state, has 40 atoms in the cell that was calculated.
Its relaxation, from the learned potential's structure, with the volume in Å³/atom, the pressure in GPa, the largest force in eV/Å and the energy in meV/atom above the last step's:
22.482 +0.52 0.291 +3.69
22.845 +0.30 0.295 +3.82
22.453 +0.05 0.089 +2.59
22.396 -0.01 0.037 +2.48
22.499 -0.08 0.038 +2.46
22.499 -0.13 0.100 +0.11
22.131 +0.18 0.105 +0.29
22.403 -0.02 0.038 0.00
Relaxed:
P1; a 3.564, b 11.581, c 22.047, α 85.2, β 88.5, γ 81.2
Ta 0.590 0.932 0.196
Ta 0.254 0.608 0.183
Ta 0.831 0.428 0.264
Ta 0.413 0.296 0.163
Ta 0.985 0.123 0.251
Sb 0.587 0.054 0.835
Sb 0.426 0.210 0.353
Sb 0.799 0.651 0.779
Sb 0.068 0.008 0.096
As 0.121 0.937 0.984
As 0.554 0.082 0.955
As 0.799 0.595 0.953
As 0.368 0.465 0.920
As 0.374 0.490 0.808
Se 0.306 0.446 0.356
Se 0.011 0.214 0.817
Se 0.330 0.487 0.088
Se 0.548 0.978 0.312
Se 0.689 0.760 0.116
Se 0.958 0.235 0.075
Se 0.152 0.790 0.247
Se 0.732 0.755 0.877
N 0.014 0.006 0.648
N 0.644 0.701 0.391
N 0.957 0.511 0.526
N 0.909 0.289 0.208
N 0.929 0.327 0.662
N 0.121 0.967 0.692
N 0.758 0.588 0.226
N 0.341 0.166 0.527
N 0.335 0.433 0.221
N 0.461 0.221 0.557
N 0.889 0.929 0.502
N 0.334 0.666 0.625
N 0.416 0.737 0.594
N 0.984 0.960 0.457
N 0.901 0.421 0.669
N 0.853 0.443 0.502
N 0.501 0.713 0.435
N 0.497 0.118 0.197
Ta has 5 to 7 Se/N at 1.94–2.82 Å; Sb has 1 or 2 Se at 2.55–2.87 Å; As has 0 or 1 Se at 2.38 Å; N–N contacts of 1.10 Å; As–As contacts of 2.46–2.49 Å.
By those neighbours, the Ta polyhedra share corners and edges with one another and form sheets; the Sb polyhedra share corners with one another and form isolated groups and chains; no two As share an anion. All the bonds between cations and anions together form isolated groups, chains and sheets.

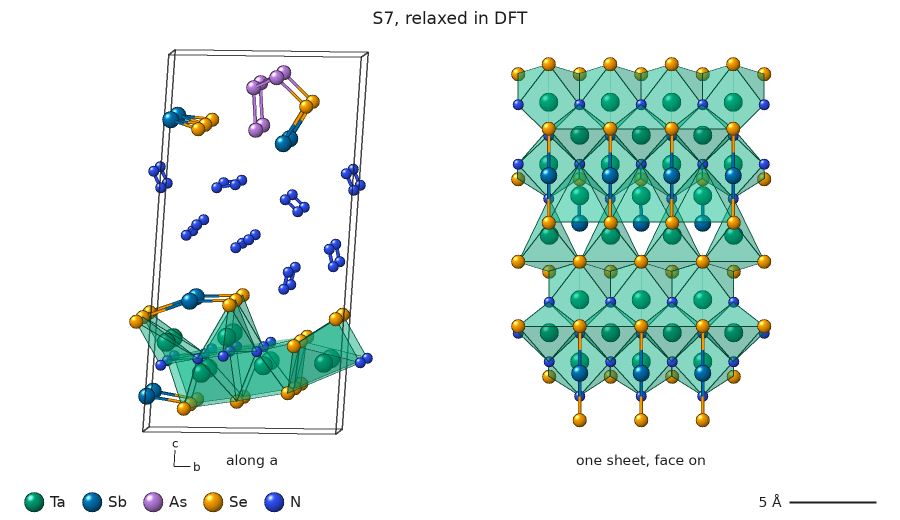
S7, relaxed in DFT, seen along a (left) and as one sheet, face on (right), with its conventional cell outlined. Polyhedra are drawn round Ta.

Volume 22.40 Å³/atom. Energy +6.3 meV/atom above DFT's lowest, where the learned potential had +7.7 above its own lowest of these.
On the final k-mesh, 9×3×2, the largest force is 0.038 eV/Å.
It is a metal, with 0.073 states per eV and atom at the Fermi level, whose weight in the atoms' spheres is 46% Se p, 29% Ta d, 8% As p, 6% Sb p and 5% N p.
The relaxation and the bands in r²SCAN+rVV10 took 18046 s on 16 CPU cores (AMD EPYC).
The density of states per eV and atom, smeared by 0.1 eV, against the energy in eV from the Fermi level. An orbital's share counts only what lies in the atoms' spheres. Energies with no states are left out. Columns: total, N p, As p, Se p, Ta d.
-8.0: 0.13 0.00 0.01 0.01 0.00
-7.8: 0.06 0.01 0.00 0.00 0.00
-7.6: 0.22 0.15 0.00 0.00 0.00
-7.4: 0.65 0.44 0.00 0.00 0.00
-7.2: 0.85 0.56 0.00 0.00 0.02
-7.0: 0.99 0.65 0.00 0.00 0.03
-6.8: 0.77 0.51 0.00 0.00 0.03
-6.6: 0.53 0.35 0.00 0.00 0.03
-6.4: 0.15 0.09 0.00 0.00 0.01
-6.2: 0.29 0.16 0.00 0.01 0.02
-6.0: 0.59 0.30 0.00 0.02 0.06
-5.8: 0.71 0.40 0.00 0.01 0.05
-5.6: 0.77 0.45 0.00 0.02 0.05
-5.4: 0.49 0.23 0.00 0.02 0.04
-5.2: 0.33 0.07 0.02 0.04 0.04
-5.0: 0.20 0.03 0.02 0.03 0.02
-4.8: 0.36 0.05 0.03 0.05 0.04
-4.6: 0.40 0.05 0.04 0.07 0.03
-4.4: 0.40 0.04 0.05 0.07 0.03
-4.2: 0.41 0.04 0.04 0.08 0.03
-4.0: 0.34 0.03 0.03 0.07 0.03
-3.8: 0.35 0.04 0.03 0.07 0.03
-3.6: 0.37 0.03 0.04 0.07 0.03
-3.4: 0.38 0.04 0.04 0.07 0.03
-3.2: 0.44 0.04 0.05 0.09 0.03
-3.0: 0.41 0.03 0.05 0.08 0.03
-2.8: 0.53 0.03 0.06 0.11 0.04
-2.6: 0.55 0.03 0.08 0.11 0.04
-2.4: 0.48 0.03 0.05 0.11 0.04
-2.2: 0.44 0.03 0.04 0.11 0.04
-2.0: 0.51 0.04 0.04 0.14 0.04
-1.8: 0.44 0.04 0.04 0.12 0.04
-1.6: 0.45 0.04 0.05 0.12 0.03
-1.4: 0.51 0.03 0.08 0.12 0.03
-1.2: 0.46 0.02 0.05 0.11 0.04
-1.0: 0.41 0.02 0.05 0.10 0.03
-0.8: 0.32 0.01 0.05 0.07 0.03
-0.6: 0.30 0.01 0.03 0.06 0.04
-0.4: 0.27 0.01 0.02 0.07 0.05
-0.2: 0.14 0.01 0.00 0.04 0.03
0.0: 0.07 0.00 0.00 0.02 0.01
0.2: 0.04 0.00 0.00 0.01 0.01
0.4: 0.02 0.00 0.00 0.00 0.01
0.6: 0.05 0.00 0.00 0.00 0.01
0.8: 0.09 0.00 0.00 0.01 0.02
1.0: 0.14 0.00 0.00 0.01 0.05
1.2: 0.20 0.01 0.00 0.01 0.09
1.4: 0.22 0.01 0.00 0.01 0.11
1.6: 0.25 0.01 0.02 0.02 0.08
1.8: 0.43 0.01 0.04 0.03 0.11
2.0: 0.41 0.01 0.05 0.03 0.09
2.2: 0.50 0.03 0.04 0.04 0.14
2.4: 0.55 0.05 0.04 0.04 0.16
2.6: 0.74 0.15 0.05 0.04 0.16
2.8: 0.84 0.24 0.05 0.03 0.13
3.0: 0.99 0.33 0.05 0.04 0.12
3.2: 1.06 0.39 0.05 0.03 0.11
3.4: 0.95 0.35 0.05 0.03 0.10
3.6: 0.95 0.35 0.05 0.03 0.11
3.8: 0.73 0.22 0.05 0.03 0.11
4.0: 0.49 0.06 0.05 0.03 0.11
4.2: 0.52 0.03 0.06 0.04 0.14
4.4: 0.46 0.03 0.04 0.04 0.14
4.6: 0.37 0.02 0.03 0.03 0.12

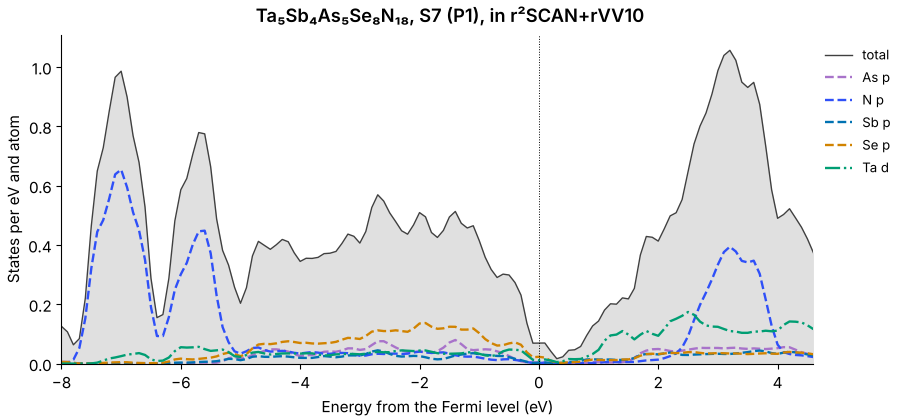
Density of states of S7, smeared by 0.1 eV. It is a metal. No bands along a path were calculated for this cell of 40 atoms.

S8, an ordered state, has 40 atoms in the cell that was calculated.
Its relaxation, from the learned potential's structure, with the volume in Å³/atom, the pressure in GPa, the largest force in eV/Å and the energy in meV/atom above the last step's:
22.112 +0.58 0.258 +2.04
22.484 +0.29 0.265 +2.03
22.228 +0.18 0.125 +0.91
22.011 +0.06 0.051 +0.62
21.960 +0.05 0.037 +0.60
22.074 -0.06 0.032 +0.52
22.074 -0.05 0.180 +0.48
21.703 +0.28 0.188 +0.68
22.001 -0.03 0.130 +0.14
21.974 0.00 0.041 +0.02
21.974 +0.03 0.452 +1.43
22.348 -0.26 0.423 +1.52
22.004 +0.04 0.172 +0.60
22.039 -0.02 0.039 +0.50
22.039 -0.02 0.192 +0.44
21.667 +0.32 0.200 +0.69
21.998 -0.03 0.103 +0.08
21.950 0.00 0.037 0.00
Relaxed:
P1; a 3.551, b 11.646, c 21.617, α 94.8, β 93.5, γ 98.7
Ta 0.149 0.939 0.814
Ta 0.489 0.612 0.825
Ta 0.868 0.431 0.741
Ta 0.337 0.294 0.841
Ta 0.717 0.122 0.751
Sb 0.340 0.057 0.168
Sb 0.219 0.203 0.648
Sb 0.587 0.656 0.034
Sb 0.013 0.476 0.077
As 0.730 0.953 0.010
As 0.313 0.093 0.046
As 0.669 0.680 0.222
As 0.721 0.015 0.904
As 0.089 0.536 0.200
Se 0.337 0.439 0.646
Se 0.928 0.218 0.189
Se 0.461 0.484 0.920
Se 0.121 0.974 0.692
Se 0.091 0.763 0.894
Se 0.835 0.225 0.928
Se 0.557 0.793 0.762
Se 0.695 0.795 0.136
N 0.540 0.004 0.353
N 0.986 0.693 0.616
N 0.586 0.510 0.475
N 0.817 0.290 0.794
N 0.541 0.316 0.330
N 0.372 0.941 0.318
N 0.962 0.591 0.780
N 0.216 0.161 0.470
N 0.387 0.436 0.786
N 0.091 0.223 0.443
N 0.681 0.923 0.495
N 0.186 0.666 0.368
N 0.105 0.717 0.409
N 0.612 0.951 0.542
N 0.597 0.411 0.331
N 0.712 0.443 0.499
N 0.100 0.710 0.571
N 0.238 0.120 0.808
Ta has 5 to 7 Se/N at 1.95–2.82 Å; Sb has 2 or 6 Se at 2.57–4.16 Å (uncounted ones from 3.51, among them N); As has 0 or 1 Se at 2.38–2.43 Å; N–N contacts of 1.10 Å; As–As contacts of 2.44–2.47 Å.
By those neighbours, the Ta polyhedra share corners and edges with one another and form sheets; the Sb polyhedra share corners and edges with one another and form isolated groups and chains; no two As share an anion. All the bonds between cations and anions together form isolated groups and sheets.

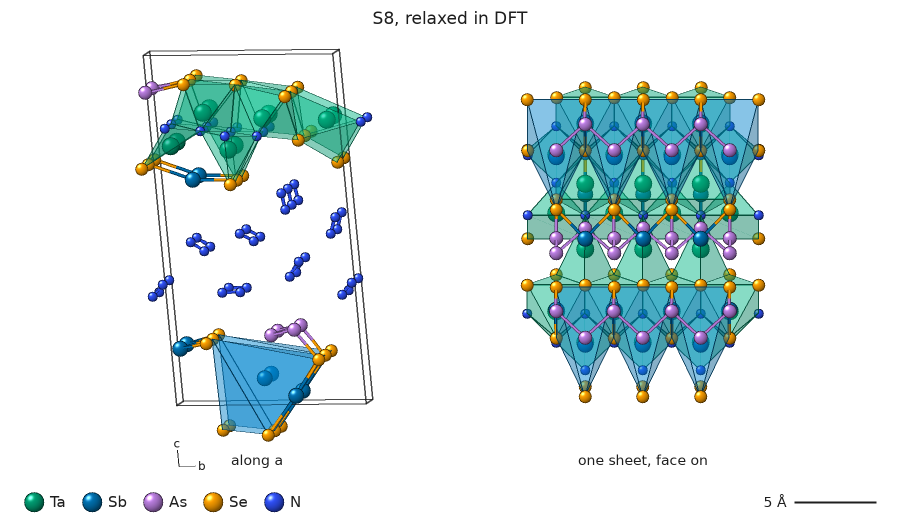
S8, relaxed in DFT, seen along a (left) and as one sheet, face on (right), with its conventional cell outlined. Polyhedra are drawn round Ta and Sb where four to nine neighbours enclose it.

Volume 21.95 Å³/atom. Energy +5.9 meV/atom above DFT's lowest, where the learned potential had +7.7 above its own lowest of these.
On the final k-mesh, 10×3×2, the largest force is 0.036 eV/Å.
It is a metal, with 0.082 states per eV and atom at the Fermi level, whose weight in the atoms' spheres is 33% Se p, 30% Ta d, 17% Sb p, 7% As p and 5% N p.
The relaxation and the bands in r²SCAN+rVV10 took 23789 s on 16 CPU cores (AMD EPYC), not counting earlier runs of it.
The density of states per eV and atom, smeared by 0.1 eV, against the energy in eV from the Fermi level. An orbital's share counts only what lies in the atoms' spheres. Energies with no states are left out. Columns: total, N s, N p, As p, Se p, Ta d.
-8.0: 0.13 0.00 0.00 0.01 0.00 0.00
-7.8: 0.01 0.00 0.00 0.00 0.00 0.00
-7.6: 0.09 0.00 0.06 0.00 0.00 0.00
-7.4: 0.55 0.00 0.36 0.00 0.00 0.01
-7.2: 0.83 0.00 0.54 0.00 0.00 0.02
-7.0: 0.96 0.00 0.63 0.00 0.01 0.03
-6.8: 0.95 0.00 0.64 0.00 0.00 0.03
-6.6: 0.62 0.00 0.43 0.00 0.00 0.02
-6.4: 0.16 0.00 0.09 0.00 0.00 0.01
-6.2: 0.33 0.01 0.13 0.01 0.02 0.04
-6.0: 0.53 0.02 0.26 0.01 0.02 0.06
-5.8: 0.66 0.03 0.36 0.01 0.02 0.06
-5.6: 0.92 0.05 0.53 0.01 0.03 0.05
-5.4: 0.57 0.03 0.28 0.02 0.03 0.04
-5.2: 0.27 0.00 0.06 0.02 0.03 0.03
-5.0: 0.37 0.00 0.05 0.04 0.05 0.04
-4.8: 0.39 0.00 0.05 0.04 0.06 0.04
-4.6: 0.32 0.00 0.04 0.03 0.05 0.03
-4.4: 0.39 0.00 0.04 0.04 0.07 0.04
-4.2: 0.40 0.00 0.04 0.04 0.07 0.03
-4.0: 0.36 0.00 0.03 0.04 0.07 0.03
-3.8: 0.38 0.00 0.04 0.04 0.07 0.03
-3.6: 0.37 0.00 0.04 0.04 0.07 0.03
-3.4: 0.42 0.00 0.04 0.05 0.08 0.03
-3.2: 0.44 0.00 0.03 0.06 0.08 0.03
-3.0: 0.43 0.00 0.03 0.05 0.09 0.03
-2.8: 0.47 0.00 0.03 0.05 0.10 0.04
-2.6: 0.48 0.00 0.03 0.04 0.11 0.04
-2.4: 0.43 0.00 0.03 0.04 0.11 0.04
-2.2: 0.49 0.00 0.03 0.05 0.12 0.04
-2.0: 0.51 0.00 0.04 0.05 0.13 0.04
-1.8: 0.45 0.00 0.04 0.04 0.12 0.04
-1.6: 0.43 0.00 0.03 0.05 0.11 0.03
-1.4: 0.46 0.00 0.03 0.06 0.12 0.03
-1.2: 0.46 0.00 0.02 0.05 0.12 0.04
-1.0: 0.39 0.00 0.02 0.04 0.10 0.03
-0.8: 0.29 0.00 0.01 0.03 0.07 0.03
-0.6: 0.32 0.00 0.02 0.03 0.07 0.05
-0.4: 0.19 0.00 0.01 0.01 0.05 0.03
-0.2: 0.12 0.00 0.00 0.00 0.03 0.03
0.0: 0.08 0.00 0.00 0.00 0.02 0.02
0.2: 0.06 0.00 0.00 0.01 0.01 0.01
0.4: 0.05 0.00 0.00 0.01 0.01 0.01
0.6: 0.11 0.00 0.00 0.01 0.01 0.02
0.8: 0.08 0.00 0.00 0.00 0.00 0.02
1.0: 0.21 0.00 0.01 0.01 0.01 0.07
1.2: 0.19 0.00 0.00 0.01 0.01 0.07
1.4: 0.29 0.00 0.01 0.01 0.02 0.12
1.6: 0.32 0.00 0.01 0.03 0.02 0.10
1.8: 0.39 0.00 0.01 0.03 0.03 0.12
2.0: 0.42 0.00 0.01 0.03 0.03 0.12
2.2: 0.43 0.00 0.02 0.04 0.03 0.13
2.4: 0.53 0.00 0.04 0.05 0.03 0.16
2.6: 0.63 0.00 0.09 0.05 0.03 0.15
2.8: 0.84 0.00 0.22 0.05 0.04 0.14
3.0: 0.94 0.00 0.31 0.05 0.03 0.10
3.2: 1.01 0.00 0.36 0.05 0.04 0.10
3.4: 0.97 0.00 0.37 0.04 0.04 0.10
3.6: 1.01 0.00 0.36 0.05 0.04 0.12
3.8: 0.85 0.00 0.27 0.05 0.04 0.12
4.0: 0.56 0.00 0.12 0.04 0.04 0.11
4.2: 0.49 0.01 0.04 0.04 0.04 0.15
4.4: 0.41 0.01 0.03 0.04 0.03 0.13

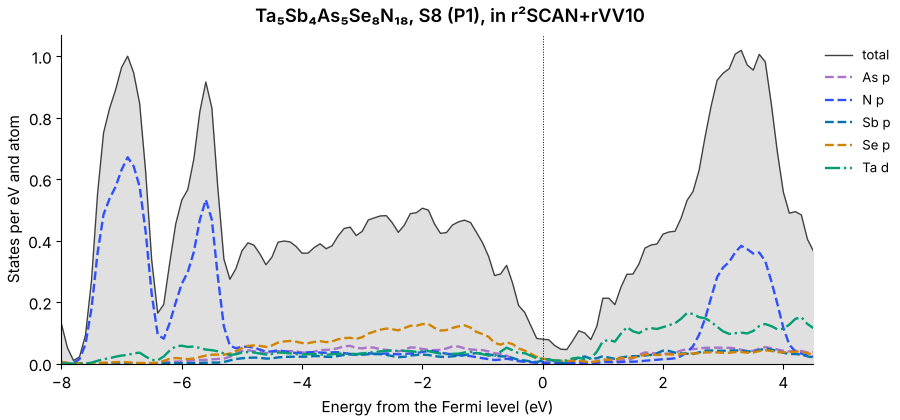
Density of states of S8, smeared by 0.1 eV. It is a metal. No bands along a path were calculated for this cell of 40 atoms.
